# The electronic structure of Al5N3P2O12, state by state

The nominal charges in Al5N3P2O12 are Al +3, N +5, P -3 and O -2. A search with a learned interatomic potential found its low states, of which a few were chosen to stand for the rest. The states were relaxed in DFT (VASP 6.6.1, r²SCAN+rVV10, PAW, a cutoff of 600 eV, no spin-orbit coupling and no U), keeping their symmetry. They were picked by the potential's energies, as the lowest states of the close polymorphs and of some unlike ones, so some low states are left out. The relaxations used a coarser k-mesh than the final energies and bands. A structure is given by its space group, its conventional cell in Å and degrees, and one atom of each site, with its Wyckoff position and fractional coordinates. Wave vectors and meshes refer to the primitive cell that was calculated, which isn't always the one printed. An atom's neighbours are those within 1.2 times the distance of its nearest, with each distance scaled by the two atoms' covalent radii, and any within the sum of those radii.

S1, an ordered state, has 44 atoms in the cell that was calculated.
Its relaxation, from the learned potential's structure, with the volume in Å³/atom, the pressure in GPa, the largest force in eV/Å and the energy in meV/atom above the last step's:
12.579 +0.72 0.456 +0.61
12.329 +1.80 0.387 +1.37
12.553 -0.15 0.043 +0.08
12.530 -0.03 0.054 +0.06
12.529 +0.04 0.049 +0.02
12.535 -0.03 0.031 0.00
Relaxed:
P1; a 7.417, b 8.930, c 9.240, α 80.5, β 72.0, γ 71.9
Al 0.177 0.106 0.308
Al 0.709 0.274 0.034
Al 0.914 0.484 0.361
Al 0.426 0.174 0.968
Al 0.991 0.664 0.623
Al 0.617 0.914 0.135
Al 0.795 0.953 0.830
Al 0.906 0.597 0.002
Al 0.260 0.444 0.171
Al 0.576 0.959 0.649
P 0.101 0.332 0.798
P 0.762 0.067 0.326
P 0.217 0.896 0.610
P 0.558 0.575 0.241
N 0.838 0.303 0.549
N 0.470 0.509 0.723
N 0.262 0.776 0.012
N 0.167 0.898 0.019
N 0.567 0.560 0.755
N 0.799 0.222 0.648
O 0.406 0.859 0.659
O 0.129 0.314 0.300
O 0.668 0.505 0.363
O 0.703 0.507 0.085
O 0.624 0.089 0.487
O 0.738 0.926 0.268
O 0.893 0.303 0.871
O 0.020 0.541 0.807
O 0.373 0.052 0.145
O 0.372 0.523 0.271
O 0.534 0.055 0.810
O 0.709 0.220 0.226
O 0.798 0.834 0.681
O 0.238 0.020 0.475
O 0.023 0.562 0.151
O 0.790 0.798 0.982
O 0.700 0.084 0.988
O 0.191 0.289 0.939
O 0.976 0.037 0.326
O 0.457 0.348 0.028
O 0.197 0.745 0.568
O 0.042 0.965 0.744
O 0.954 0.575 0.491
O 0.512 0.753 0.228
Al has 4 or 5 O at 1.69–2.00 Å; P has 3 or 4 O at 1.51–1.78 Å; N–N contacts of 1.09–1.10 Å.
By those neighbours, the Al polyhedra share corners and edges with one another and form sheets; no two P share an anion. All the bonds between cations and anions together form isolated groups and a three-dimensional network.

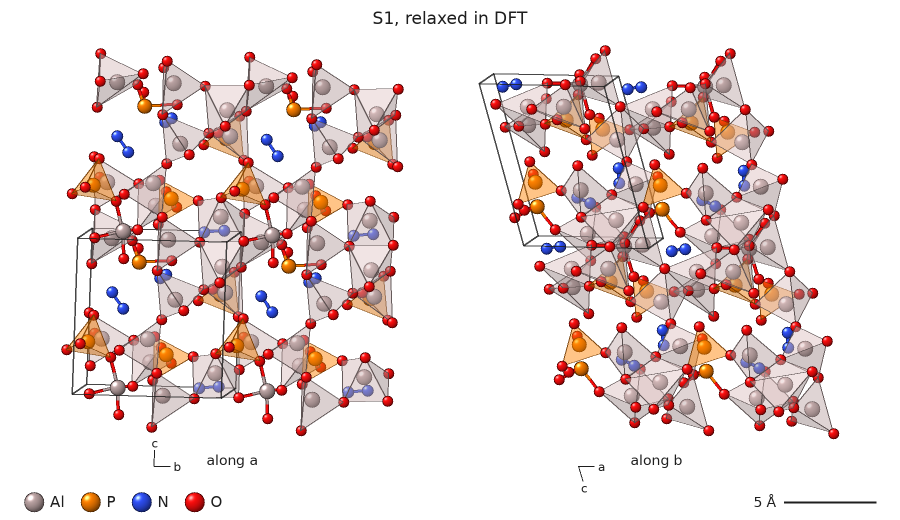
S1, relaxed in DFT, seen along a (left) and along b (right), with its conventional cell outlined. Polyhedra are drawn round Al and P where four to nine neighbours enclose it.

Volume 12.53 Å³/atom. Energy 0.0 meV/atom above DFT's lowest, where the learned potential had 0.0 above its own lowest of these.
On the final k-mesh, 4×3×3, the largest force is 0.034 eV/Å.
The gap is 3.56 eV, and the smallest direct one 3.58 eV.
The valence top lies at k = (0.500, -0.333, 0.333) in the calculated cell's axes, and is 64% O p, 17% P p and 14% P s. Its inverse masses along x, y and z are 0.10, 0.03 and 0.06 per electron mass.
The conduction bottom lies at k = (0.000, 0.333, 0.000) in the calculated cell's axes, and is 88% N p, 6% O p and 5% N d. Its inverse masses along x, y and z are 0.07, 0.01 and 0.12 per electron mass.
The relaxation and the bands in r²SCAN+rVV10 took 3010 s on 16 CPU cores (Intel(R) Xeon(R) Processor).
In our DFT code, on that code's own k-mesh, r²SCAN without rVV10 gives a gap of 3.52 eV and the hybrid with 40.3% exact exchange 7.25 eV. That share is 1/ε∞, with ε∞ = 2.48 from r²SCAN's linear response for S5, since this one's own ε∞ wasn't calculated. Adding the shift gives 7.29 eV.
The bands nearest the valence top, in eV from it:
Γ: -1.67 -1.65 -1.59 -1.48 -1.43 -1.19 -1.11 -0.06 3.56 3.93 4.31 4.55 4.76 4.81 5.24 5.88
X: -1.70 -1.63 -1.55 -1.53 -1.42 -1.22 -1.10 -0.03 3.59 3.94 4.32 4.55 4.78 4.81 5.47 5.90
Y: -1.67 -1.65 -1.56 -1.49 -1.42 -1.18 -1.10 -0.04 3.56 3.93 4.33 4.55 4.76 4.80 5.46 5.85
Z: -1.67 -1.64 -1.55 -1.53 -1.46 -1.17 -1.12 -0.02 3.60 3.91 4.33 4.54 4.75 4.84 5.72 6.29
R: -1.68 -1.66 -1.56 -1.52 -1.41 -1.22 -1.13 0.01 3.58 3.91 4.36 4.54 4.76 4.86 5.76 6.13
T: -1.65 -1.61 -1.57 -1.53 -1.43 -1.18 -1.12 -0.01 3.59 3.91 4.35 4.55 4.75 4.85 5.71 6.08
U: -1.68 -1.62 -1.58 -1.49 -1.47 -1.22 -1.12 0.00 3.58 3.91 4.32 4.54 4.75 4.85 5.83 6.37
V: -1.68 -1.63 -1.53 -1.49 -1.45 -1.22 -1.09 -0.02 3.59 3.93 4.34 4.54 4.78 4.80 5.59 5.82
0.2 of the way from Γ to X: -1.67 -1.64 -1.60 -1.49 -1.43 -1.19 -1.11 -0.06 3.57 3.93 4.31 4.55 4.76 4.81 5.26 5.88
0.4 of the way from Γ to X: -1.67 -1.63 -1.60 -1.50 -1.42 -1.20 -1.11 -0.05 3.57 3.93 4.31 4.55 4.77 4.81 5.31 5.89
0.6 of the way from Γ to X: -1.68 -1.64 -1.58 -1.51 -1.42 -1.21 -1.10 -0.04 3.58 3.93 4.31 4.55 4.77 4.80 5.38 5.90
0.8 of the way from Γ to X: -1.69 -1.64 -1.56 -1.52 -1.42 -1.21 -1.10 -0.04 3.58 3.93 4.32 4.55 4.78 4.81 5.44 5.90
0.2 of the way from Y to Γ: -1.68 -1.64 -1.56 -1.49 -1.42 -1.18 -1.10 -0.04 3.56 3.93 4.32 4.55 4.76 4.80 5.44 5.85
0.4 of the way from Y to Γ: -1.68 -1.63 -1.56 -1.49 -1.42 -1.18 -1.10 -0.04 3.56 3.93 4.32 4.55 4.76 4.80 5.38 5.84
0.6 of the way from Y to Γ: -1.68 -1.63 -1.57 -1.49 -1.43 -1.19 -1.11 -0.05 3.56 3.93 4.31 4.55 4.76 4.80 5.32 5.86
0.8 of the way from Y to Γ: -1.68 -1.64 -1.58 -1.49 -1.43 -1.19 -1.11 -0.06 3.56 3.93 4.31 4.55 4.76 4.81 5.26 5.87
0.2 of the way from Γ to Z: -1.68 -1.64 -1.59 -1.49 -1.43 -1.19 -1.11 -0.06 3.57 3.93 4.31 4.55 4.76 4.81 5.28 5.89
0.4 of the way from Γ to Z: -1.68 -1.63 -1.58 -1.49 -1.44 -1.18 -1.11 -0.05 3.58 3.92 4.31 4.55 4.76 4.82 5.40 5.91
0.6 of the way from Γ to Z: -1.68 -1.63 -1.56 -1.50 -1.46 -1.18 -1.11 -0.04 3.59 3.92 4.32 4.55 4.76 4.83 5.55 5.96
0.8 of the way from Γ to Z: -1.66 -1.65 -1.55 -1.52 -1.46 -1.17 -1.12 -0.03 3.59 3.92 4.33 4.54 4.75 4.83 5.68 6.09
0.2 of the way from R to Γ: -1.69 -1.65 -1.56 -1.52 -1.41 -1.22 -1.13 0.00 3.58 3.92 4.35 4.54 4.76 4.86 5.74 6.02
0.4 of the way from R to Γ: -1.69 -1.65 -1.57 -1.50 -1.42 -1.21 -1.12 -0.02 3.57 3.92 4.34 4.55 4.76 4.84 5.64 5.88
0.6 of the way from R to Γ: -1.68 -1.65 -1.59 -1.48 -1.43 -1.20 -1.12 -0.04 3.57 3.93 4.33 4.55 4.76 4.83 5.44 5.87
0.8 of the way from R to Γ: -1.67 -1.64 -1.60 -1.48 -1.43 -1.19 -1.11 -0.06 3.57 3.93 4.31 4.55 4.76 4.81 5.30 5.88
0.2 of the way from Γ to T: -1.67 -1.65 -1.59 -1.49 -1.43 -1.19 -1.11 -0.06 3.57 3.93 4.31 4.55 4.76 4.81 5.29 5.88
0.4 of the way from Γ to T: -1.67 -1.64 -1.58 -1.51 -1.42 -1.18 -1.11 -0.05 3.57 3.92 4.33 4.55 4.76 4.82 5.42 5.87
0.6 of the way from Γ to T: -1.67 -1.62 -1.57 -1.52 -1.42 -1.18 -1.12 -0.03 3.58 3.92 4.34 4.55 4.76 4.84 5.59 5.89
0.8 of the way from Γ to T: -1.65 -1.61 -1.57 -1.53 -1.42 -1.18 -1.12 -0.02 3.59 3.92 4.35 4.55 4.76 4.85 5.69 5.99
0.2 of the way from U to Γ: -1.69 -1.65 -1.57 -1.48 -1.46 -1.21 -1.12 -0.01 3.58 3.91 4.32 4.54 4.75 4.84 5.79 6.13
0.4 of the way from U to Γ: -1.68 -1.66 -1.57 -1.48 -1.45 -1.21 -1.12 -0.02 3.58 3.92 4.32 4.54 4.76 4.83 5.63 5.98
0.6 of the way from U to Γ: -1.68 -1.64 -1.59 -1.48 -1.43 -1.20 -1.11 -0.04 3.57 3.92 4.31 4.55 4.76 4.82 5.43 5.92
0.8 of the way from U to Γ: -1.68 -1.63 -1.60 -1.48 -1.43 -1.19 -1.11 -0.06 3.57 3.93 4.31 4.55 4.76 4.81 5.29 5.89
0.2 of the way from Γ to V: -1.68 -1.64 -1.59 -1.48 -1.43 -1.19 -1.11 -0.06 3.57 3.93 4.31 4.55 4.76 4.81 5.28 5.87
0.4 of the way from Γ to V: -1.68 -1.62 -1.58 -1.48 -1.43 -1.20 -1.11 -0.04 3.57 3.93 4.32 4.55 4.77 4.80 5.38 5.82
0.6 of the way from Γ to V: -1.69 -1.61 -1.57 -1.48 -1.44 -1.21 -1.10 -0.03 3.58 3.93 4.33 4.55 4.77 4.80 5.52 5.75
0.8 of the way from Γ to V: -1.68 -1.62 -1.55 -1.49 -1.45 -1.21 -1.09 -0.02 3.58 3.93 4.33 4.55 4.78 4.80 5.61 5.75
The density of states per eV and atom, smeared by 0.1 eV, against the energy in eV from the valence top. An orbital's share counts only what lies in the atoms' spheres. Energies with no states are left out. Columns: total, N s, N p, O p.
-8.0: 0.34 0.08 0.03 0.11
-7.8: 0.34 0.05 0.02 0.13
-7.6: 0.33 0.01 0.01 0.17
-7.4: 0.34 0.00 0.01 0.18
-7.2: 0.32 0.00 0.02 0.16
-7.0: 0.42 0.00 0.08 0.17
-6.8: 0.54 0.00 0.08 0.24
-6.6: 0.48 0.00 0.08 0.22
-6.4: 0.39 0.00 0.06 0.17
-6.2: 0.45 0.00 0.07 0.20
-6.0: 0.38 0.00 0.07 0.16
-5.8: 0.60 0.00 0.23 0.17
-5.6: 0.52 0.00 0.17 0.17
-5.4: 0.38 0.00 0.12 0.13
-5.2: 0.30 0.00 0.04 0.14
-5.0: 0.33 0.00 0.04 0.16
-4.8: 0.50 0.01 0.08 0.24
-4.6: 0.58 0.01 0.07 0.29
-4.4: 0.61 0.01 0.06 0.33
-4.2: 0.56 0.00 0.04 0.32
-4.0: 0.50 0.00 0.02 0.30
-3.8: 0.46 0.00 0.02 0.29
-3.6: 0.65 0.00 0.02 0.42
-3.4: 0.86 0.00 0.04 0.56
-3.2: 0.79 0.00 0.03 0.52
-3.0: 0.71 0.00 0.02 0.49
-2.8: 0.44 0.00 0.01 0.30
-2.6: 0.44 0.00 0.01 0.31
-2.4: 0.47 0.00 0.01 0.33
-2.2: 0.57 0.00 0.00 0.41
-2.0: 0.66 0.00 0.00 0.49
-1.8: 0.83 0.00 0.00 0.62
-1.6: 0.78 0.00 0.00 0.59
-1.4: 0.37 0.00 0.00 0.28
-1.2: 0.32 0.00 0.00 0.22
-1.0: 0.12 0.00 0.00 0.09
-0.2: 0.04 0.00 0.00 0.01
0.0: 0.18 0.00 0.00 0.06
0.2: 0.02 0.00 0.00 0.01
3.4: 0.04 0.00 0.02 0.00
3.6: 0.18 0.00 0.10 0.01
3.8: 0.10 0.00 0.06 0.00
4.0: 0.13 0.00 0.08 0.00
4.2: 0.08 0.00 0.04 0.00
4.4: 0.20 0.00 0.11 0.00
4.6: 0.23 0.00 0.13 0.00
4.8: 0.35 0.00 0.20 0.01
5.0: 0.05 0.00 0.03 0.00
5.2: 0.01 0.00 0.00 0.00
5.4: 0.05 0.00 0.00 0.00
5.6: 0.11 0.00 0.00 0.01
5.8: 0.14 0.00 0.00 0.02
6.0: 0.09 0.00 0.00 0.01
6.2: 0.05 0.00 0.00 0.01
6.4: 0.09 0.00 0.00 0.01
6.6: 0.14 0.00 0.00 0.02
6.8: 0.17 0.00 0.00 0.02
7.0: 0.10 0.00 0.00 0.01
7.2: 0.16 0.00 0.00 0.02
7.4: 0.21 0.00 0.00 0.03
7.6: 0.22 0.00 0.00 0.03
7.8: 0.28 0.00 0.00 0.03
8.0: 0.31 0.00 0.00 0.04
8.2: 0.32 0.00 0.00 0.04
8.4: 0.37 0.00 0.01 0.05
8.6: 0.35 0.00 0.01 0.04
8.8: 0.44 0.00 0.01 0.06
9.0: 0.49 0.00 0.01 0.06
9.2: 0.46 0.00 0.01 0.06
9.4: 0.41 0.00 0.01 0.06
9.6: 0.46 0.00 0.01 0.06
9.8: 0.44 0.00 0.01 0.06
10.0: 0.43 0.00 0.01 0.06
10.2: 0.38 0.00 0.00 0.06
10.4: 0.36 0.00 0.00 0.06
10.6: 0.44 0.00 0.00 0.07
10.8: 0.44 0.00 0.00 0.07
11.0: 0.43 0.00 0.01 0.07
11.2: 0.38 0.00 0.00 0.06
11.4: 0.38 0.00 0.01 0.06
11.6: 0.40 0.00 0.01 0.06
11.8: 0.43 0.00 0.01 0.06
12.0: 0.39 0.00 0.01 0.06
12.2: 0.43 0.00 0.01 0.06
12.4: 0.46 0.00 0.01 0.07
12.6: 0.44 0.00 0.01 0.06
12.8: 0.44 0.00 0.01 0.06
13.0: 0.43 0.00 0.01 0.06
13.2: 0.38 0.00 0.01 0.05
13.4: 0.42 0.00 0.01 0.06
13.6: 0.39 0.00 0.01 0.05
13.8: 0.38 0.00 0.01 0.05
14.0: 0.41 0.00 0.01 0.05

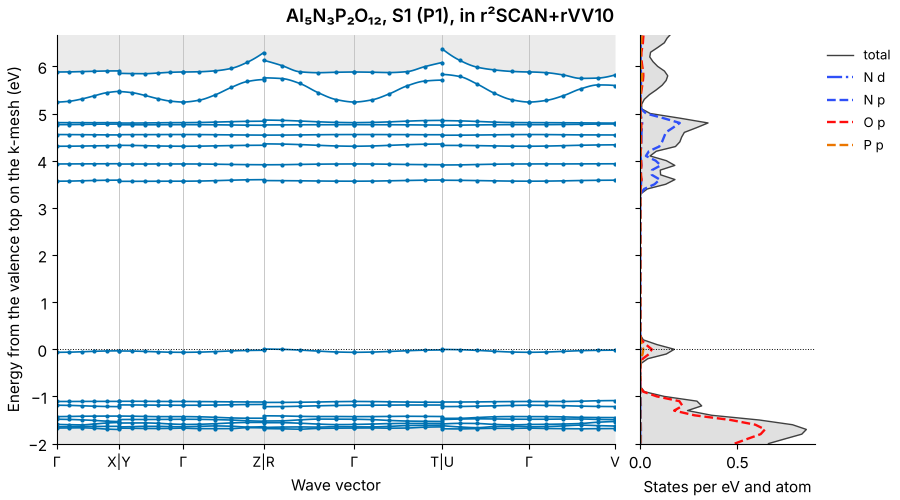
Bands and density of states of S1, in its cell of 44 atoms. The gap is 3.56 eV and indirect. The valence top lies at k = (0.50, -0.33, 0.33) in the calculated cell's axes with most weight on O p, and the conduction bottom at k = (0.00, 0.33, 0.00) in the calculated cell's axes with most on N p. Dots are calculated levels and lines join them in order of energy; only 16 bands round the valence top were kept, and any others lie in the grey areas.

S11, an ordered state, has 44 atoms in the cell that was calculated.
Its relaxation, from the learned potential's structure, with the volume in Å³/atom, the pressure in GPa, the largest force in eV/Å and the energy in meV/atom above the last step's:
12.875 +0.70 0.243 +0.55
12.620 +2.14 0.252 +1.64
12.875 -0.22 0.069 +0.17
12.844 -0.05 0.137 +0.25
12.863 -0.02 0.059 +0.12
12.853 +0.05 0.121 +0.09
12.860 -0.07 0.103 +0.07
12.859 -0.07 0.119 +0.05
12.856 -0.09 0.305 +0.03
12.853 -0.06 0.240 +0.01
12.853 -0.01 0.028 0.00
Relaxed:
P1; a 7.378, b 8.782, c 9.669, α 80.5, β 72.1, γ 72.0
Al 0.193 0.115 0.292
Al 0.712 0.289 0.048
Al 0.912 0.511 0.352
Al 0.455 0.188 0.953
Al 0.009 0.673 0.600
Al 0.628 0.932 0.125
Al 0.820 0.957 0.826
Al 0.905 0.610 0.030
Al 0.263 0.456 0.177
Al 0.607 0.965 0.644
P 0.058 0.418 0.868
P 0.794 0.061 0.311
P 0.229 0.916 0.594
P 0.554 0.592 0.248
N 0.537 0.517 0.729
N 0.362 0.232 0.583
N 0.301 0.766 0.991
N 0.232 0.895 0.973
N 0.374 0.347 0.522
N 0.663 0.429 0.665
O 0.422 0.884 0.638
O 0.120 0.327 0.300
O 0.665 0.522 0.365
O 0.700 0.517 0.103
O 0.716 0.061 0.477
O 0.744 0.929 0.259
O 0.907 0.318 0.900
O 0.077 0.500 0.714
O 0.386 0.072 0.129
O 0.365 0.543 0.275
O 0.579 0.071 0.795
O 0.704 0.224 0.235
O 0.812 0.823 0.695
O 0.241 0.034 0.457
O 0.026 0.586 0.165
O 0.803 0.809 0.980
O 0.717 0.099 0.984
O 0.252 0.298 0.884
O 0.018 0.035 0.269
O 0.459 0.363 0.037
O 0.211 0.759 0.559
O 0.053 0.989 0.721
O 0.945 0.614 0.468
O 0.517 0.771 0.222
Al has 3 to 5 O at 1.66–1.95 Å; P has 3 or 4 O at 1.51–1.58 Å; N–N contacts of 1.10 Å.
By those neighbours, the Al polyhedra share corners and edges with one another and form sheets; no two P share an anion. All the bonds between cations and anions together form isolated groups and a three-dimensional network.

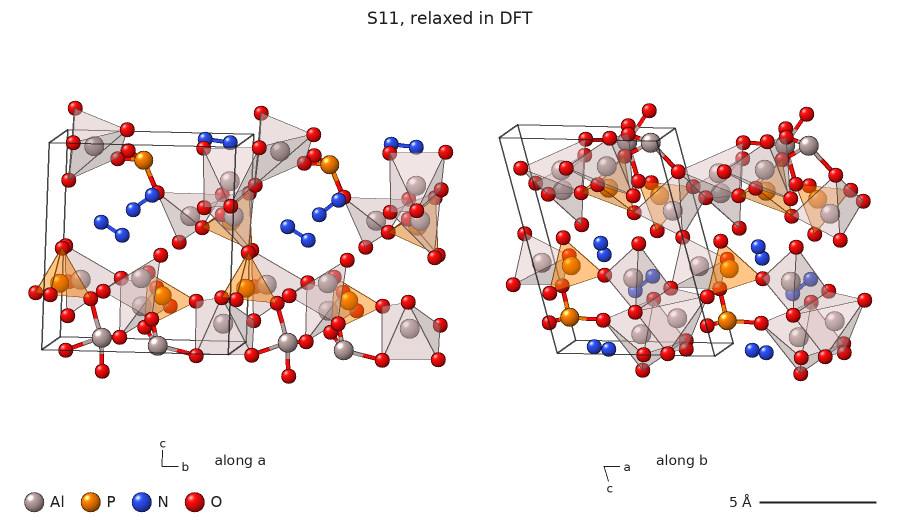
S11, relaxed in DFT, seen along a (left) and along b (right), with its conventional cell outlined. Polyhedra are drawn round Al and P where four to nine neighbours enclose it.

Volume 12.85 Å³/atom. Energy +14.1 meV/atom above DFT's lowest, where the learned potential had +12.7 above its own lowest of these.
On the final k-mesh, 4×3×3, the largest force is 0.024 eV/Å.
The gap is 4.53 eV, and the smallest direct one 4.56 eV.
The valence top lies at k = (0.250, -0.333, 0.333) in the calculated cell's axes, and is 80% O p, 6% Al p, 6% P p and 3% Al s. Its inverse masses along x, y and z are 0.05, 0.10 and 0.25 per electron mass.
The conduction bottom lies at k = (0.000, 0.000, 0.000) in the calculated cell's axes, and is 88% N p, 5% O p and 4% N d. Its inverse masses along x, y and z are 0.04, 0.12 and 0.01 per electron mass.
The relaxation and the bands in r²SCAN+rVV10 took 4164 s on 16 CPU cores (AMD EPYC).
In our DFT code, on that code's own k-mesh, r²SCAN without rVV10 gives a gap of 4.51 eV and the hybrid with 40.3% exact exchange 8.33 eV. That share is 1/ε∞, with ε∞ = 2.48 from r²SCAN's linear response for S5, since this one's own ε∞ wasn't calculated. Adding the shift gives 8.35 eV.
The density of states per eV and atom, smeared by 0.1 eV, against the energy in eV from the valence top. An orbital's share counts only what lies in the atoms' spheres. Energies with no states are left out. Columns: total, N s, N p, O p.
-8.0: 0.33 0.13 0.05 0.04
-7.8: 0.27 0.06 0.02 0.09
-7.6: 0.42 0.09 0.03 0.14
-7.4: 0.32 0.03 0.01 0.14
-7.2: 0.31 0.01 0.00 0.16
-7.0: 0.39 0.01 0.01 0.21
-6.8: 0.36 0.01 0.00 0.20
-6.6: 0.38 0.00 0.00 0.22
-6.4: 0.28 0.00 0.00 0.16
-6.2: 0.33 0.00 0.01 0.18
-6.0: 0.30 0.00 0.02 0.15
-5.8: 0.45 0.00 0.07 0.19
-5.6: 0.62 0.00 0.23 0.16
-5.4: 0.63 0.00 0.24 0.17
-5.2: 0.51 0.00 0.16 0.16
-5.0: 0.48 0.00 0.14 0.16
-4.8: 0.41 0.00 0.08 0.18
-4.6: 0.49 0.01 0.09 0.22
-4.4: 0.44 0.00 0.05 0.22
-4.2: 0.49 0.01 0.06 0.25
-4.0: 0.55 0.01 0.09 0.27
-3.8: 0.54 0.01 0.05 0.30
-3.6: 0.50 0.00 0.02 0.30
-3.4: 0.53 0.00 0.02 0.34
-3.2: 0.77 0.00 0.03 0.49
-3.0: 0.94 0.00 0.03 0.62
-2.8: 0.74 0.00 0.03 0.49
-2.6: 0.53 0.00 0.02 0.35
-2.4: 0.51 0.00 0.01 0.35
-2.2: 0.51 0.00 0.01 0.36
-2.0: 0.57 0.00 0.01 0.41
-1.8: 0.70 0.00 0.00 0.51
-1.6: 0.65 0.00 0.00 0.48
-1.4: 0.72 0.00 0.00 0.55
-1.2: 0.54 0.00 0.00 0.41
-1.0: 0.17 0.00 0.00 0.13
-0.8: 0.21 0.00 0.00 0.14
-0.6: 0.24 0.00 0.00 0.16
-0.4: 0.01 0.00 0.00 0.01
-0.2: 0.05 0.00 0.00 0.02
0.0: 0.16 0.00 0.00 0.08
0.2: 0.01 0.00 0.00 0.01
4.4: 0.06 0.00 0.03 0.00
4.6: 0.22 0.00 0.12 0.00
4.8: 0.30 0.00 0.17 0.01
5.0: 0.39 0.00 0.22 0.01
5.2: 0.37 0.00 0.21 0.01
5.4: 0.08 0.00 0.03 0.00
5.6: 0.09 0.00 0.01 0.01
5.8: 0.09 0.00 0.01 0.01
6.0: 0.18 0.00 0.01 0.02
6.2: 0.06 0.00 0.00 0.01
6.4: 0.10 0.00 0.00 0.01
6.6: 0.13 0.00 0.01 0.02
6.8: 0.11 0.00 0.00 0.01
7.0: 0.10 0.00 0.00 0.01
7.2: 0.12 0.00 0.00 0.01
7.4: 0.18 0.00 0.00 0.02
7.6: 0.17 0.00 0.00 0.02
7.8: 0.23 0.00 0.00 0.03
8.0: 0.27 0.00 0.00 0.03
8.2: 0.29 0.00 0.00 0.04
8.4: 0.28 0.00 0.00 0.03
8.6: 0.32 0.00 0.00 0.04
8.8: 0.29 0.00 0.00 0.04
9.0: 0.34 0.00 0.00 0.04
9.2: 0.44 0.00 0.00 0.05
9.4: 0.46 0.00 0.01 0.06
9.6: 0.46 0.00 0.01 0.06
9.8: 0.44 0.00 0.01 0.06
10.0: 0.43 0.00 0.01 0.06
10.2: 0.49 0.00 0.01 0.07
10.4: 0.47 0.00 0.01 0.07
10.6: 0.45 0.00 0.01 0.06
10.8: 0.45 0.00 0.01 0.06
11.0: 0.45 0.00 0.01 0.07
11.2: 0.44 0.00 0.01 0.07
11.4: 0.39 0.00 0.01 0.06
11.6: 0.38 0.00 0.01 0.06

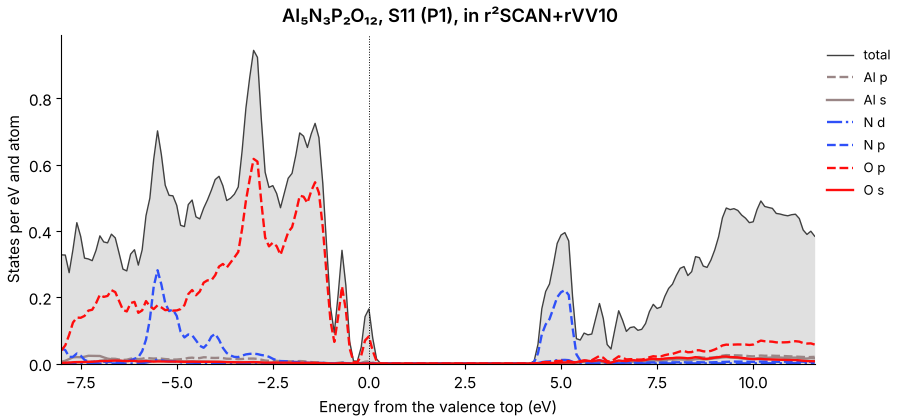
Density of states of S11, smeared by 0.1 eV. The gap on the k-mesh is 4.53 eV. The valence top has most weight on O p, and the conduction bottom on N p. No bands along a path were calculated for this cell of 44 atoms.

S15, an ordered state, has 44 atoms in the cell that was calculated.
Relaxed:
P1; a 7.365, b 8.780, c 9.663, α 80.9, β 72.3, γ 72.0
Al 0.182 0.118 0.299
Al 0.701 0.295 0.058
Al 0.900 0.514 0.363
Al 0.446 0.193 0.961
Al 0.001 0.676 0.609
Al 0.617 0.937 0.133
Al 0.813 0.962 0.835
Al 0.897 0.616 0.039
Al 0.251 0.458 0.189
Al 0.602 0.973 0.650
P 0.048 0.422 0.877
P 0.785 0.068 0.319
P 0.222 0.920 0.602
P 0.542 0.598 0.257
N 0.560 0.492 0.726
N 0.355 0.234 0.589
N 0.255 0.749 0.947
N 0.358 0.808 0.963
N 0.355 0.350 0.526
N 0.685 0.407 0.658
O 0.418 0.891 0.640
O 0.108 0.330 0.311
O 0.652 0.528 0.374
O 0.690 0.523 0.112
O 0.713 0.069 0.484
O 0.727 0.937 0.270
O 0.896 0.324 0.908
O 0.068 0.504 0.724
O 0.375 0.078 0.137
O 0.353 0.551 0.282
O 0.573 0.079 0.801
O 0.695 0.231 0.244
O 0.805 0.830 0.702
O 0.225 0.037 0.467
O 0.014 0.589 0.177
O 0.794 0.814 0.989
O 0.708 0.104 0.994
O 0.242 0.300 0.893
O 0.009 0.038 0.270
O 0.448 0.369 0.047
O 0.205 0.761 0.569
O 0.049 0.991 0.733
O 0.935 0.617 0.478
O 0.505 0.778 0.232
Al has 3 to 5 O at 1.66–1.96 Å; P has 3 or 4 O at 1.51–1.58 Å; N–N contacts of 1.10 Å.
By those neighbours, the Al polyhedra share corners and edges with one another and form sheets; no two P share an anion. All the bonds between cations and anions together form isolated groups and a three-dimensional network.
Volume 12.84 Å³/atom. Energy +14.6 meV/atom above DFT's lowest, where the learned potential had +13.2 above its own lowest of these.
On the final k-mesh, 4×3×3, the largest force is 0.020 eV/Å.
The gap is 4.38 eV, and the smallest direct one 4.40 eV.
The valence top lies at k = (0.250, -0.333, 0.333) in the calculated cell's axes, and is 80% O p, 6% P p, 6% Al p and 3% Al s. Its inverse masses along x, y and z are 0.05, 0.09 and 0.26 per electron mass.
The conduction bottom lies at k = (0.000, 0.000, 0.000) in the calculated cell's axes, and is 89% N p, 4% N d and 4% O p. Its inverse masses along x, y and z are 0.08, 0.05 and 0.00 per electron mass.
The relaxation and the bands in r²SCAN+rVV10 took 4377 s on 16 CPU cores (AMD EPYC).
In our DFT code, on that code's own k-mesh, r²SCAN without rVV10 gives a gap of 4.35 eV and the hybrid with 40.3% exact exchange 8.24 eV. That share is 1/ε∞, with ε∞ = 2.48 from r²SCAN's linear response for S5, since this one's own ε∞ wasn't calculated. Adding the shift gives 8.27 eV.

S3, an ordered state, has 44 atoms in the cell that was calculated.
Its relaxation, from the learned potential's structure, with the volume in Å³/atom, the pressure in GPa, the largest force in eV/Å and the energy in meV/atom above the last step's:
12.760 +0.72 0.342 +0.65
12.506 +1.97 0.372 +1.52
12.745 -0.21 0.068 +0.17
12.711 -0.02 0.133 +0.21
12.728 -0.01 0.045 +0.09
12.725 -0.01 0.120 +0.08
12.720 -0.02 0.198 +0.05
12.725 -0.10 0.275 +0.02
12.727 -0.04 0.053 +0.01
12.726 -0.04 0.100 +0.01
12.725 -0.04 0.032 0.00
Relaxed:
P1; a 7.383, b 8.825, c 9.585, α 80.8, β 71.0, γ 71.9
Al 0.178 0.107 0.296
Al 0.708 0.278 0.040
Al 0.896 0.494 0.356
Al 0.444 0.177 0.953
Al 0.012 0.660 0.587
Al 0.615 0.923 0.126
Al 0.808 0.943 0.825
Al 0.898 0.598 0.022
Al 0.251 0.447 0.178
Al 0.598 0.951 0.643
P 0.061 0.409 0.850
P 0.767 0.063 0.318
P 0.222 0.908 0.591
P 0.539 0.584 0.247
N 0.420 0.582 0.786
N 0.766 0.277 0.668
N 0.243 0.798 0.022
N 0.158 0.921 0.999
N 0.817 0.332 0.557
N 0.571 0.575 0.785
O 0.410 0.876 0.639
O 0.112 0.317 0.298
O 0.646 0.516 0.365
O 0.688 0.510 0.098
O 0.652 0.079 0.482
O 0.726 0.930 0.261
O 0.909 0.308 0.890
O 0.092 0.477 0.689
O 0.371 0.061 0.129
O 0.352 0.532 0.279
O 0.560 0.046 0.802
O 0.707 0.220 0.228
O 0.812 0.815 0.683
O 0.239 0.031 0.459
O 0.015 0.569 0.160
O 0.795 0.797 0.979
O 0.708 0.089 0.981
O 0.254 0.293 0.873
O 0.989 0.026 0.301
O 0.452 0.351 0.036
O 0.209 0.753 0.549
O 0.041 0.978 0.721
O 0.933 0.613 0.458
O 0.501 0.763 0.224
Al has 3 to 5 O at 1.68–1.97 Å; P has 3 or 4 O at 1.51–1.58 Å; N–N contacts of 1.10 Å.
By those neighbours, the Al polyhedra share corners and edges with one another and form sheets; no two P share an anion. All the bonds between cations and anions together form isolated groups and a three-dimensional network.

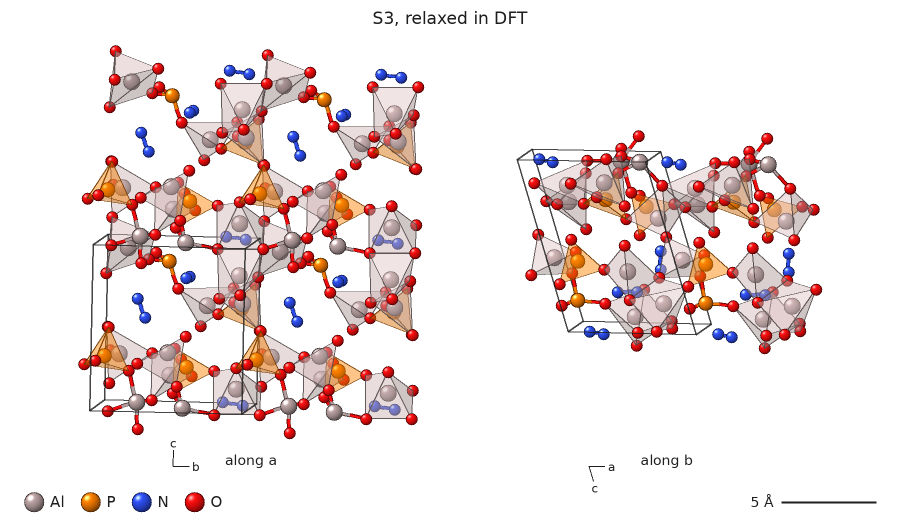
S3, relaxed in DFT, seen along a (left) and along b (right), with its conventional cell outlined. Polyhedra are drawn round Al and P where four to nine neighbours enclose it.

Volume 12.72 Å³/atom. Energy +5.6 meV/atom above DFT's lowest, where the learned potential had +5.3 above its own lowest of these.
On the final k-mesh, 4×3×3, the largest force is 0.037 eV/Å.
The gap is 3.97 eV, and the smallest direct one 3.98 eV.
The valence top lies at k = (0.250, -0.333, 0.333) in the calculated cell's axes, and is 82% O p, 6% P p, 6% Al p and 3% Al s. Its inverse masses along x, y and z are 0.06, 0.13 and 0.19 per electron mass.
The conduction bottom lies at k = (0.000, 0.000, 0.000) in the calculated cell's axes, and is 88% N p, 5% O p and 5% N d. Its inverse masses along x, y and z are 0.03, 0.03 and 0.09 per electron mass.
The relaxation and the bands in r²SCAN+rVV10 took 4233 s on 16 CPU cores (AMD EPYC).
In our DFT code, on that code's own k-mesh, r²SCAN without rVV10 gives a gap of 3.94 eV and the hybrid with 40.3% exact exchange 7.86 eV. That share is 1/ε∞, with ε∞ = 2.48 from r²SCAN's linear response for S5, since this one's own ε∞ wasn't calculated. Adding the shift gives 7.88 eV.
The density of states per eV and atom, smeared by 0.1 eV, against the energy in eV from the valence top. An orbital's share counts only what lies in the atoms' spheres. Energies with no states are left out. Columns: total, N s, N p, O p.
-8.0: 0.14 0.06 0.02 0.01
-7.8: 0.34 0.13 0.04 0.05
-7.6: 0.31 0.03 0.01 0.14
-7.4: 0.27 0.01 0.00 0.14
-7.2: 0.31 0.00 0.01 0.17
-7.0: 0.37 0.00 0.01 0.19
-6.8: 0.32 0.00 0.01 0.17
-6.6: 0.43 0.00 0.03 0.23
-6.4: 0.44 0.00 0.09 0.18
-6.2: 0.43 0.00 0.10 0.17
-6.0: 0.45 0.00 0.11 0.17
-5.8: 0.43 0.00 0.09 0.17
-5.6: 0.60 0.00 0.19 0.19
-5.4: 0.63 0.00 0.21 0.18
-5.2: 0.41 0.00 0.09 0.15
-5.0: 0.38 0.00 0.09 0.15
-4.8: 0.29 0.00 0.03 0.14
-4.6: 0.38 0.00 0.05 0.18
-4.4: 0.46 0.01 0.08 0.21
-4.2: 0.59 0.01 0.09 0.28
-4.0: 0.50 0.00 0.04 0.27
-3.8: 0.48 0.00 0.02 0.29
-3.6: 0.44 0.00 0.01 0.27
-3.4: 0.54 0.00 0.02 0.34
-3.2: 0.76 0.00 0.03 0.49
-3.0: 0.84 0.00 0.03 0.55
-2.8: 0.89 0.00 0.02 0.59
-2.6: 0.54 0.00 0.01 0.37
-2.4: 0.52 0.00 0.01 0.36
-2.2: 0.48 0.00 0.00 0.34
-2.0: 0.51 0.00 0.00 0.37
-1.8: 0.65 0.00 0.00 0.47
-1.6: 0.74 0.00 0.00 0.54
-1.4: 0.76 0.00 0.00 0.57
-1.2: 0.64 0.00 0.00 0.48
-1.0: 0.22 0.00 0.00 0.17
-0.8: 0.03 0.00 0.00 0.02
-0.6: 0.28 0.00 0.00 0.19
-0.4: 0.15 0.00 0.00 0.10
-0.2: 0.05 0.00 0.00 0.03
0.0: 0.17 0.00 0.00 0.08
0.2: 0.01 0.00 0.00 0.01
3.8: 0.04 0.00 0.02 0.00
4.0: 0.18 0.00 0.10 0.01
4.2: 0.17 0.00 0.10 0.00
4.4: 0.21 0.00 0.11 0.00
4.6: 0.09 0.00 0.05 0.00
4.8: 0.20 0.00 0.12 0.00
5.0: 0.28 0.00 0.17 0.01
5.2: 0.18 0.00 0.11 0.00
5.4: 0.02 0.00 0.01 0.00
5.6: 0.04 0.00 0.00 0.00
5.8: 0.09 0.00 0.00 0.01
6.0: 0.08 0.00 0.00 0.01
6.2: 0.15 0.00 0.01 0.02
6.4: 0.08 0.00 0.00 0.01
6.6: 0.10 0.00 0.00 0.01
6.8: 0.14 0.00 0.00 0.02
7.0: 0.12 0.00 0.00 0.02
7.2: 0.09 0.00 0.00 0.01
7.4: 0.13 0.00 0.00 0.02
7.6: 0.17 0.00 0.00 0.02
7.8: 0.22 0.00 0.00 0.03
8.0: 0.20 0.00 0.00 0.02
8.2: 0.24 0.00 0.00 0.03
8.4: 0.31 0.00 0.00 0.04
8.6: 0.34 0.00 0.00 0.04
8.8: 0.39 0.00 0.01 0.05
9.0: 0.38 0.00 0.01 0.05
9.2: 0.44 0.00 0.01 0.05
9.4: 0.45 0.00 0.01 0.05
9.6: 0.48 0.00 0.01 0.06
9.8: 0.45 0.00 0.01 0.06
10.0: 0.45 0.00 0.01 0.06
10.2: 0.42 0.00 0.01 0.06
10.4: 0.44 0.00 0.01 0.06
10.6: 0.43 0.00 0.01 0.06
10.8: 0.39 0.00 0.01 0.06
11.0: 0.41 0.00 0.01 0.06
11.2: 0.44 0.00 0.01 0.07
11.4: 0.42 0.00 0.01 0.06
11.6: 0.42 0.00 0.01 0.06
11.8: 0.35 0.00 0.01 0.05

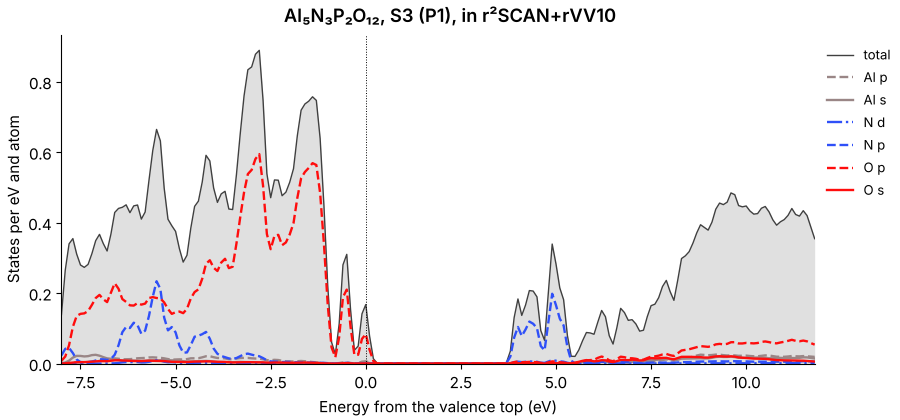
Density of states of S3, smeared by 0.1 eV. The gap on the k-mesh is 3.97 eV. The valence top has most weight on O p, and the conduction bottom on N p. No bands along a path were calculated for this cell of 44 atoms.

S4, an ordered state, has 44 atoms in the cell that was calculated.
Its relaxation, from the learned potential's structure, with the volume in Å³/atom, the pressure in GPa, the largest force in eV/Å and the energy in meV/atom above the last step's:
12.688 +0.72 0.273 +0.78
12.436 +1.99 0.260 +1.87
12.679 -0.14 0.079 +0.31
12.652 -0.02 0.219 +0.29
12.646 -0.01 0.352 +0.19
12.651 -0.06 0.429 +0.14
12.654 -0.06 0.267 +0.10
12.645 +0.01 0.122 +0.06
12.628 -0.09 0.817 +0.10
12.635 -0.03 0.177 +0.03
12.621 -0.04 0.368 +0.02
12.632 -0.01 0.034 0.00
Relaxed:
P1; a 7.406, b 8.833, c 9.340, α 81.8, β 73.2, γ 72.2
Al 0.189 0.119 0.301
Al 0.713 0.286 0.047
Al 0.923 0.511 0.352
Al 0.438 0.185 0.968
Al 0.004 0.668 0.631
Al 0.630 0.928 0.134
Al 0.809 0.965 0.836
Al 0.915 0.606 0.001
Al 0.265 0.455 0.168
Al 0.601 0.971 0.647
P 0.099 0.327 0.811
P 0.792 0.070 0.322
P 0.218 0.919 0.610
P 0.567 0.590 0.238
N 0.538 0.542 0.743
N 0.386 0.304 0.469
N 0.289 0.771 0.000
N 0.220 0.900 0.989
N 0.362 0.397 0.544
N 0.645 0.445 0.677
O 0.411 0.893 0.653
O 0.125 0.330 0.299
O 0.678 0.523 0.360
O 0.714 0.515 0.088
O 0.700 0.083 0.490
O 0.740 0.933 0.276
O 0.891 0.309 0.885
O 0.029 0.544 0.811
O 0.388 0.067 0.143
O 0.380 0.543 0.262
O 0.562 0.081 0.801
O 0.717 0.228 0.236
O 0.805 0.833 0.696
O 0.228 0.035 0.473
O 0.029 0.580 0.151
O 0.801 0.808 0.983
O 0.712 0.092 0.998
O 0.196 0.293 0.949
O 0.014 0.034 0.286
O 0.465 0.360 0.032
O 0.203 0.758 0.579
O 0.043 0.992 0.740
O 0.964 0.585 0.494
O 0.522 0.769 0.223
Al has 4 or 5 O at 1.69–2.03 Å (uncounted ones from 2.11); P has 3 or 4 O at 1.50–1.82 Å; N–N contacts of 1.10 Å.
By those neighbours, the Al polyhedra share corners and edges with one another and form sheets; no two P share an anion. All the bonds between cations and anions together form isolated groups and a three-dimensional network.

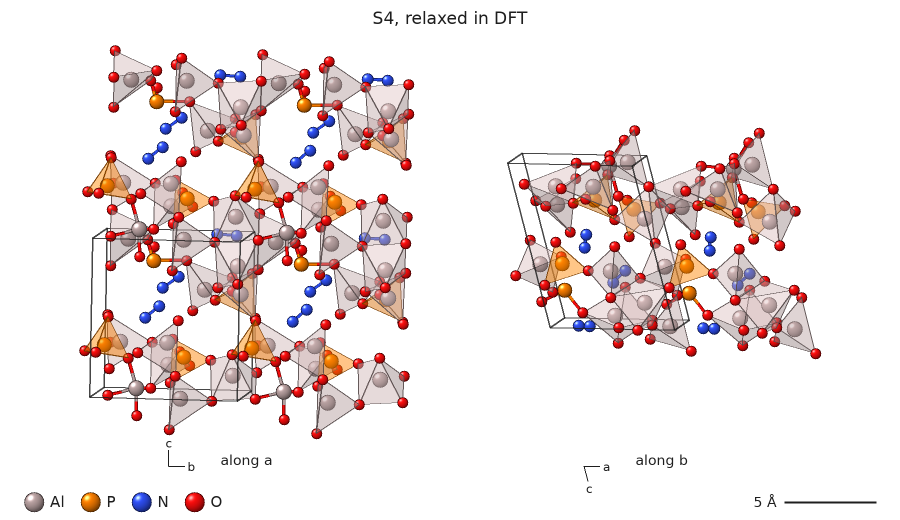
S4, relaxed in DFT, seen along a (left) and along b (right), with its conventional cell outlined. Polyhedra are drawn round Al and P where four to nine neighbours enclose it.

Volume 12.63 Å³/atom. Energy +11.3 meV/atom above DFT's lowest, where the learned potential had +9.4 above its own lowest of these.
On the final k-mesh, 4×3×3, the largest force is 0.037 eV/Å.
The gap is 4.13 eV, and direct to within 0.005 eV.
The valence top lies at k = (0.500, 0.333, 0.000) in the calculated cell's axes, and is 57% O p, 17% P p, 14% P s and 6% N p. Its inverse masses along x, y and z are 0.13, 0.01 and 0.04 per electron mass.
The conduction bottom lies at k = (0.500, 0.000, 0.333) in the calculated cell's axes, and is 88% N p, 4% N d and 4% O p. Its inverse masses along x, y and z are 0.03, 0.04 and 0.00 per electron mass.
The relaxation and the bands in r²SCAN+rVV10 took 5213 s on 16 CPU cores (Intel(R) Xeon(R) Processor).
In our DFT code, on that code's own k-mesh, r²SCAN without rVV10 gives a gap of 4.12 eV and the hybrid with 40.3% exact exchange 7.77 eV. That share is 1/ε∞, with ε∞ = 2.48 from r²SCAN's linear response for S5, since this one's own ε∞ wasn't calculated. Adding the shift gives 7.78 eV.
The density of states per eV and atom, smeared by 0.1 eV, against the energy in eV from the valence top. An orbital's share counts only what lies in the atoms' spheres. Energies with no states are left out. Columns: total, N s, N p, O p.
-8.0: 0.43 0.07 0.03 0.16
-7.8: 0.37 0.06 0.02 0.14
-7.6: 0.39 0.02 0.01 0.20
-7.4: 0.28 0.01 0.00 0.16
-7.2: 0.28 0.00 0.00 0.16
-7.0: 0.44 0.00 0.01 0.25
-6.8: 0.36 0.00 0.01 0.20
-6.6: 0.31 0.00 0.01 0.17
-6.4: 0.35 0.00 0.02 0.18
-6.2: 0.34 0.00 0.05 0.15
-6.0: 0.63 0.00 0.25 0.16
-5.8: 0.66 0.00 0.23 0.20
-5.6: 0.48 0.00 0.17 0.14
-5.4: 0.44 0.00 0.12 0.16
-5.2: 0.44 0.00 0.08 0.20
-5.0: 0.49 0.01 0.07 0.24
-4.8: 0.55 0.01 0.06 0.28
-4.6: 0.60 0.01 0.06 0.32
-4.4: 0.65 0.01 0.08 0.34
-4.2: 0.50 0.01 0.05 0.27
-4.0: 0.49 0.00 0.03 0.29
-3.8: 0.66 0.00 0.04 0.41
-3.6: 0.84 0.01 0.04 0.54
-3.4: 0.83 0.01 0.04 0.54
-3.2: 0.68 0.00 0.03 0.45
-3.0: 0.47 0.00 0.01 0.32
-2.8: 0.49 0.00 0.01 0.34
-2.6: 0.45 0.00 0.01 0.32
-2.4: 0.59 0.00 0.01 0.43
-2.2: 0.58 0.00 0.00 0.43
-2.0: 0.78 0.00 0.00 0.58
-1.8: 0.75 0.00 0.00 0.57
-1.6: 0.46 0.00 0.00 0.35
-1.4: 0.31 0.00 0.00 0.22
-1.2: 0.11 0.00 0.00 0.08
-0.2: 0.04 0.00 0.00 0.01
0.0: 0.18 0.00 0.01 0.06
0.2: 0.02 0.00 0.00 0.01
4.0: 0.07 0.00 0.03 0.00
4.2: 0.19 0.00 0.10 0.01
4.4: 0.43 0.00 0.23 0.01
4.6: 0.33 0.00 0.18 0.01
4.8: 0.16 0.00 0.08 0.00
5.0: 0.20 0.00 0.10 0.01
5.2: 0.09 0.00 0.02 0.00
5.4: 0.08 0.00 0.01 0.01
5.6: 0.08 0.00 0.01 0.01
5.8: 0.13 0.00 0.01 0.01
6.0: 0.09 0.00 0.01 0.01
6.2: 0.10 0.00 0.00 0.01
6.4: 0.10 0.00 0.00 0.01
6.6: 0.17 0.00 0.01 0.02
6.8: 0.16 0.00 0.01 0.02
7.0: 0.19 0.00 0.01 0.02
7.2: 0.20 0.00 0.01 0.03
7.4: 0.27 0.00 0.01 0.03
7.6: 0.33 0.00 0.01 0.04
7.8: 0.35 0.00 0.01 0.04
8.0: 0.34 0.00 0.01 0.05
8.2: 0.36 0.00 0.01 0.05
8.4: 0.38 0.00 0.01 0.05
8.6: 0.44 0.00 0.01 0.06
8.8: 0.38 0.00 0.01 0.05
9.0: 0.46 0.00 0.01 0.06
9.2: 0.44 0.00 0.01 0.06
9.4: 0.47 0.00 0.01 0.06
9.6: 0.45 0.00 0.01 0.06
9.8: 0.42 0.00 0.01 0.06
10.0: 0.38 0.00 0.00 0.06
10.2: 0.39 0.00 0.00 0.06
10.4: 0.42 0.00 0.00 0.07
10.6: 0.39 0.00 0.00 0.06
10.8: 0.38 0.00 0.00 0.06
11.0: 0.41 0.00 0.01 0.07
11.2: 0.39 0.00 0.01 0.06

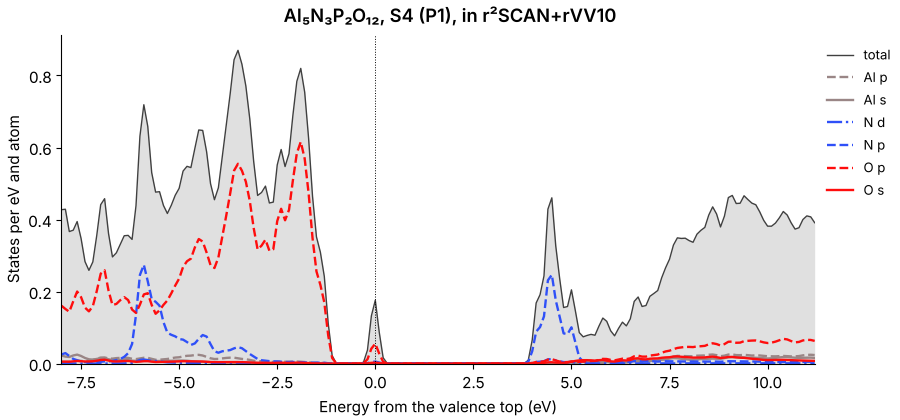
Density of states of S4, smeared by 0.1 eV. The gap on the k-mesh is 4.13 eV. The valence top has most weight on O p, and the conduction bottom on N p. No bands along a path were calculated for this cell of 44 atoms.

S5, an ordered state that relaxes into another polymorph, has 44 atoms in the cell that was calculated.
Its relaxation, from the learned potential's structure, with the volume in Å³/atom, the pressure in GPa, the largest force in eV/Å and the energy in meV/atom above the last step's:
12.749 +0.73 0.305 +12.26
12.495 +1.93 0.260 +13.28
12.737 -0.12 0.045 +11.83
12.728 -0.07 0.052 +11.82
12.719 +0.05 0.054 +11.77
12.722 +0.03 0.074 +11.75
12.724 -0.03 0.231 +11.69
12.725 -0.19 1.057 +11.61
12.731 -0.24 0.785 +11.48
12.728 -0.26 0.757 +11.28
12.724 -0.25 0.610 +11.02
12.717 -0.24 0.583 +10.73
12.708 -0.22 0.492 +10.37
12.699 -0.20 0.558 +9.98
12.687 -0.16 0.648 +9.54
12.675 -0.13 0.778 +9.07
12.661 -0.08 0.859 +8.56
12.647 -0.06 0.972 +8.08
12.631 +0.07 1.239 +7.59
12.618 +0.05 0.718 +7.19
12.602 +0.24 1.778 +6.79
12.581 +0.42 1.018 +6.29
12.566 +0.52 0.617 +5.49
12.557 +0.33 1.288 +4.37
12.565 +0.79 1.907 +3.39
12.560 +0.28 0.653 +2.35
12.581 -0.22 1.096 +2.16
12.553 +0.10 0.684 +1.67
12.556 +0.01 1.713 +1.59
12.539 +0.21 0.973 +1.01
12.536 -0.22 0.911 +0.96
12.533 +0.04 0.571 +0.63
12.522 -0.01 0.570 +0.50
12.519 +0.07 0.447 +0.30
12.514 -0.02 0.633 +0.22
12.519 -0.04 0.175 +0.15
12.514 -0.01 0.335 +0.13
12.510 +0.03 0.150 +0.11
12.510 0.00 0.206 +0.09
12.513 +0.01 0.107 +0.08
12.514 -0.01 0.145 +0.07
12.514 -0.02 0.147 +0.06
12.765 -1.29 0.225 +1.27
12.525 -0.09 0.105 +0.03
12.526 -0.04 0.169 +0.02
12.527 -0.04 0.065 +0.01
12.531 -0.09 0.063 +0.01
12.526 -0.04 0.050 0.00
12.529 -0.04 0.020 0.00
Relaxed:
P1; a 7.418, b 8.928, c 9.239, α 80.5, β 71.9, γ 71.9
Al 0.178 0.111 0.301
Al 0.710 0.280 0.027
Al 0.914 0.489 0.355
Al 0.426 0.179 0.961
Al 0.993 0.669 0.617
Al 0.618 0.919 0.129
Al 0.797 0.958 0.824
Al 0.907 0.602 0.995
Al 0.261 0.448 0.165
Al 0.578 0.963 0.642
P 0.102 0.337 0.791
P 0.763 0.072 0.319
P 0.219 0.900 0.603
P 0.558 0.580 0.235
N 0.839 0.308 0.543
N 0.472 0.512 0.717
N 0.263 0.780 0.005
N 0.170 0.902 0.012
N 0.569 0.565 0.749
N 0.804 0.223 0.640
O 0.409 0.863 0.651
O 0.129 0.318 0.294
O 0.669 0.511 0.357
O 0.704 0.512 0.079
O 0.626 0.094 0.480
O 0.740 0.931 0.261
O 0.894 0.308 0.864
O 0.021 0.546 0.801
O 0.374 0.057 0.138
O 0.373 0.528 0.265
O 0.536 0.060 0.804
O 0.710 0.225 0.219
O 0.801 0.840 0.674
O 0.238 0.025 0.469
O 0.024 0.567 0.145
O 0.790 0.802 0.975
O 0.702 0.090 0.982
O 0.192 0.294 0.933
O 0.977 0.041 0.319
O 0.458 0.353 0.021
O 0.200 0.748 0.561
O 0.045 0.968 0.739
O 0.955 0.580 0.485
O 0.512 0.758 0.221
Al has 4 or 5 O at 1.69–2.00 Å; P has 3 or 4 O at 1.51–1.78 Å; N–N contacts of 1.09–1.10 Å.
By those neighbours, the Al polyhedra share corners and edges with one another and form sheets; no two P share an anion. All the bonds between cations and anions together form isolated groups and a three-dimensional network.

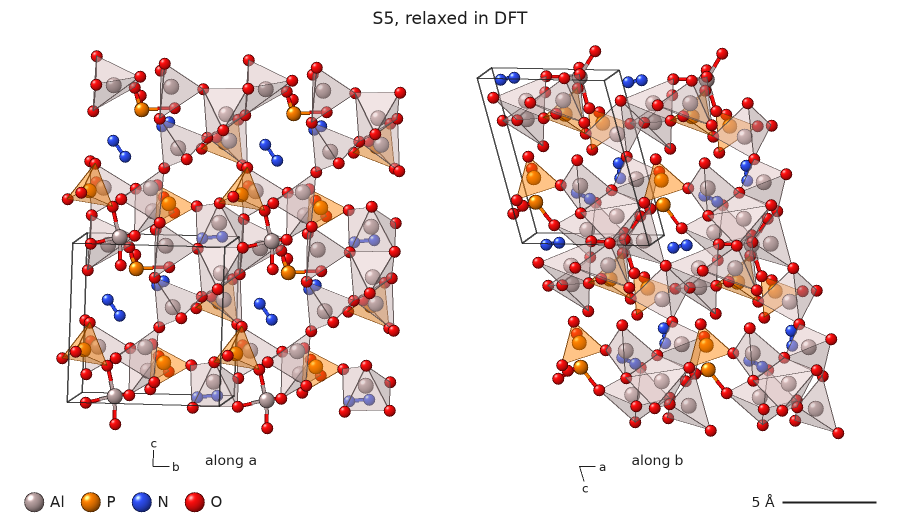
S5, relaxed in DFT, seen along a (left) and along b (right), with its conventional cell outlined. Polyhedra are drawn round Al and P where four to nine neighbours enclose it.

Volume 12.53 Å³/atom. Energy 0.0 meV/atom above DFT's lowest, where the learned potential had +10.3 above its own lowest of these.
On the final k-mesh, 4×3×3, the largest force is 0.024 eV/Å.
The gap is 3.55 eV, and the smallest direct one 3.57 eV.
The valence top lies at k = (0.500, -0.333, 0.333) in the calculated cell's axes, and is 64% O p, 17% P p and 14% P s. Its inverse masses along x, y and z are 0.10, 0.04 and 0.07 per electron mass.
The conduction bottom lies at k = (0.000, 0.333, 0.000) in the calculated cell's axes, and is 88% N p, 6% O p and 5% N d. Its inverse masses along x, y and z are 0.07, 0.01 and 0.12 per electron mass.
The relaxation and the bands in r²SCAN+rVV10 took 19346 s on 16 CPU cores (AMD EPYC).
In our DFT code, on that code's own k-mesh, r²SCAN without rVV10 gives a gap of 3.51 eV and the hybrid with 40.3% exact exchange 7.24 eV. That share is 1/ε∞, with ε∞ = 2.48 from r²SCAN's linear response for this state. Adding the shift gives 7.28 eV.
The density of states per eV and atom, smeared by 0.1 eV, against the energy in eV from the valence top. An orbital's share counts only what lies in the atoms' spheres. Energies with no states are left out. Columns: total, N s, N p, O p.
-8.0: 0.34 0.08 0.03 0.11
-7.8: 0.34 0.05 0.02 0.13
-7.6: 0.33 0.01 0.01 0.17
-7.4: 0.33 0.00 0.01 0.17
-7.2: 0.33 0.00 0.02 0.17
-7.0: 0.44 0.00 0.09 0.17
-6.8: 0.52 0.00 0.08 0.24
-6.6: 0.49 0.00 0.08 0.22
-6.4: 0.39 0.00 0.06 0.17
-6.2: 0.45 0.00 0.06 0.20
-6.0: 0.37 0.00 0.06 0.16
-5.8: 0.60 0.00 0.23 0.17
-5.6: 0.53 0.00 0.17 0.17
-5.4: 0.38 0.00 0.12 0.13
-5.2: 0.30 0.00 0.04 0.14
-5.0: 0.33 0.00 0.04 0.16
-4.8: 0.50 0.01 0.08 0.24
-4.6: 0.57 0.01 0.07 0.29
-4.4: 0.61 0.01 0.06 0.33
-4.2: 0.56 0.00 0.04 0.32
-4.0: 0.50 0.00 0.02 0.31
-3.8: 0.46 0.00 0.02 0.28
-3.6: 0.65 0.00 0.02 0.41
-3.4: 0.86 0.00 0.04 0.56
-3.2: 0.80 0.00 0.03 0.53
-3.0: 0.71 0.00 0.02 0.49
-2.8: 0.44 0.00 0.01 0.30
-2.6: 0.44 0.00 0.01 0.30
-2.4: 0.47 0.00 0.01 0.33
-2.2: 0.57 0.00 0.00 0.41
-2.0: 0.65 0.00 0.00 0.48
-1.8: 0.83 0.00 0.00 0.62
-1.6: 0.79 0.00 0.00 0.60
-1.4: 0.38 0.00 0.00 0.29
-1.2: 0.31 0.00 0.00 0.21
-1.0: 0.13 0.00 0.00 0.09
-0.2: 0.04 0.00 0.00 0.01
0.0: 0.18 0.00 0.00 0.06
0.2: 0.02 0.00 0.00 0.01
3.4: 0.04 0.00 0.02 0.00
3.6: 0.18 0.00 0.10 0.01
3.8: 0.12 0.00 0.07 0.00
4.0: 0.12 0.00 0.07 0.00
4.2: 0.08 0.00 0.04 0.00
4.4: 0.20 0.00 0.11 0.00
4.6: 0.23 0.00 0.13 0.00
4.8: 0.35 0.00 0.20 0.01
5.0: 0.05 0.00 0.03 0.00
5.2: 0.01 0.00 0.00 0.00
5.4: 0.05 0.00 0.00 0.00
5.6: 0.11 0.00 0.00 0.01
5.8: 0.14 0.00 0.00 0.02
6.0: 0.09 0.00 0.00 0.01
6.2: 0.05 0.00 0.00 0.01
6.4: 0.09 0.00 0.00 0.01
6.6: 0.14 0.00 0.00 0.02
6.8: 0.17 0.00 0.00 0.02
7.0: 0.10 0.00 0.00 0.01
7.2: 0.15 0.00 0.00 0.02
7.4: 0.21 0.00 0.00 0.03
7.6: 0.22 0.00 0.00 0.03
7.8: 0.28 0.00 0.00 0.03
8.0: 0.31 0.00 0.00 0.04
8.2: 0.32 0.00 0.00 0.04
8.4: 0.37 0.00 0.01 0.05
8.6: 0.35 0.00 0.01 0.04
8.8: 0.44 0.00 0.01 0.06
9.0: 0.49 0.00 0.01 0.06
9.2: 0.46 0.00 0.01 0.06
9.4: 0.41 0.00 0.01 0.06
9.6: 0.46 0.00 0.01 0.06
9.8: 0.44 0.00 0.01 0.06
10.0: 0.43 0.00 0.01 0.06
10.2: 0.38 0.00 0.00 0.06
10.4: 0.37 0.00 0.00 0.06
10.6: 0.44 0.00 0.00 0.07
10.8: 0.44 0.00 0.00 0.07
11.0: 0.43 0.00 0.01 0.07
11.2: 0.38 0.00 0.00 0.06
11.4: 0.37 0.00 0.01 0.06

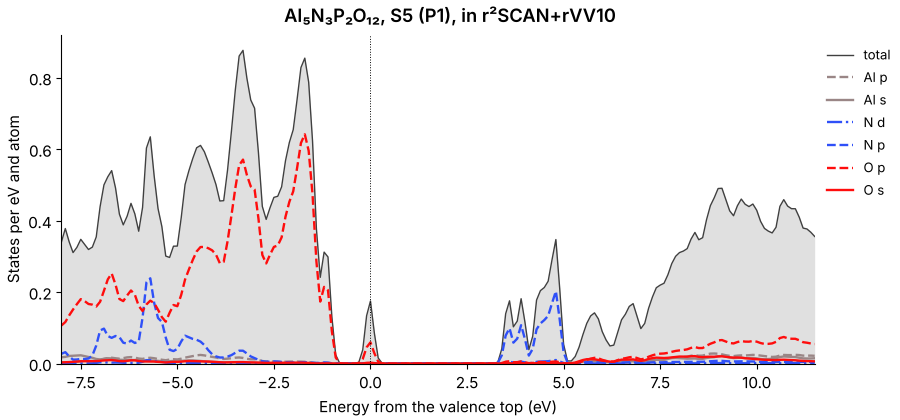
Density of states of S5, smeared by 0.1 eV. The gap on the k-mesh is 3.55 eV. The valence top has most weight on O p, and the conduction bottom on N p. No bands along a path were calculated for this cell of 44 atoms.

S6, an ordered state, has 44 atoms in the cell that was calculated.
Its relaxation, from the learned potential's structure, with the volume in Å³/atom, the pressure in GPa, the largest force in eV/Å and the energy in meV/atom above the last step's:
12.657 +0.73 0.275 +0.77
12.406 +1.80 0.266 +1.63
12.630 -0.16 0.104 +0.24
12.614 -0.13 0.162 +0.22
12.602 +0.07 0.221 +0.11
12.608 -0.04 0.197 +0.08
12.609 -0.07 0.314 +0.04
12.596 +0.04 0.059 +0.03
12.596 +0.03 0.080 +0.01
12.605 -0.05 0.081 +0.01
12.601 -0.01 0.056 0.00
12.600 +0.01 0.043 0.00
12.600 +0.01 0.043 0.00
The relaxation didn't finish. Its last structure:
P1; a 7.388, b 8.827, c 9.317, α 82.3, β 73.5, γ 72.3
Al 0.187 0.116 0.293
Al 0.712 0.288 0.044
Al 0.922 0.508 0.351
Al 0.440 0.184 0.962
Al 0.008 0.667 0.630
Al 0.628 0.928 0.131
Al 0.814 0.965 0.834
Al 0.916 0.607 0.999
Al 0.263 0.451 0.167
Al 0.612 0.975 0.637
P 0.098 0.328 0.807
P 0.795 0.072 0.314
P 0.220 0.919 0.606
P 0.566 0.591 0.235
N 0.656 0.426 0.664
N 0.388 0.288 0.467
N 0.257 0.758 0.950
N 0.357 0.824 0.958
N 0.358 0.391 0.532
N 0.553 0.528 0.727
O 0.420 0.903 0.635
O 0.124 0.327 0.296
O 0.676 0.524 0.358
O 0.713 0.517 0.084
O 0.723 0.085 0.483
O 0.728 0.938 0.277
O 0.889 0.310 0.881
O 0.030 0.543 0.810
O 0.388 0.067 0.137
O 0.379 0.543 0.258
O 0.570 0.084 0.793
O 0.714 0.232 0.233
O 0.810 0.834 0.692
O 0.207 0.033 0.469
O 0.028 0.577 0.151
O 0.801 0.808 0.981
O 0.714 0.092 0.996
O 0.197 0.289 0.943
O 0.018 0.033 0.261
O 0.464 0.360 0.027
O 0.209 0.754 0.580
O 0.053 0.988 0.742
O 0.966 0.582 0.492
O 0.520 0.769 0.221
Al has 4 or 5 O at 1.69–2.03 Å (uncounted ones from 2.10); P has 3 or 4 O at 1.50–1.82 Å; N–N contacts of 1.10 Å.
By those neighbours, the Al polyhedra share corners and edges with one another and form sheets; no two P share an anion. All the bonds between cations and anions together form isolated groups and a three-dimensional network.

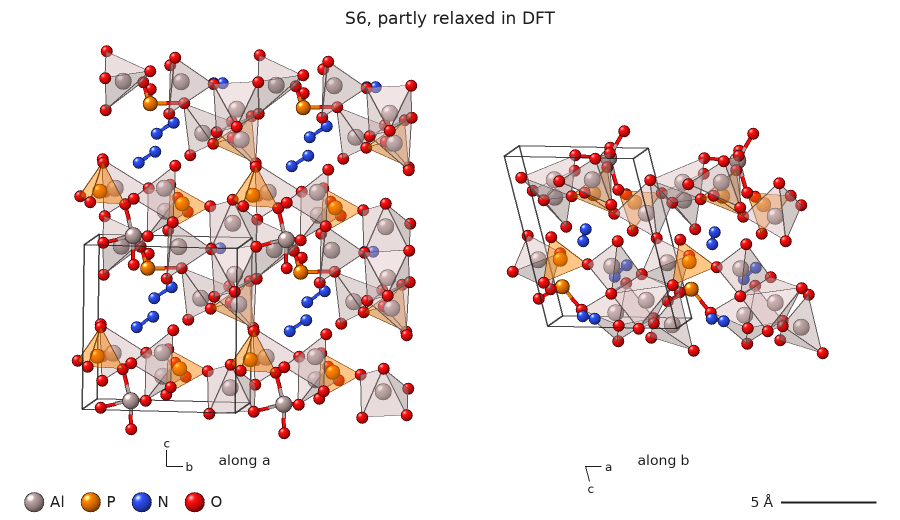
S6, partly relaxed in DFT, seen along a (left) and along b (right), with its conventional cell outlined. Polyhedra are drawn round Al and P where four to nine neighbours enclose it.

Volume 12.60 Å³/atom. Energy +12.2 meV/atom above DFT's lowest, where the learned potential had +10.7 above its own lowest of these.
On the final k-mesh, 4×3×3, the largest force is 0.047 eV/Å.
The gap is 3.97 eV, and the smallest direct one 4.00 eV.
The valence top lies at k = (0.500, 0.333, 0.000) in the calculated cell's axes, and is 57% O p, 17% P p, 14% P s and 6% N p. Its inverse masses along x, y and z are 0.12, 0.00 and 0.02 per electron mass.
The conduction bottom lies at k = (0.000, 0.000, 0.000) in the calculated cell's axes, and is 90% N p, 5% N d and 4% O p. Its inverse masses along x, y and z are 0.17, 0.01 and 0.01 per electron mass.
The relaxation and the bands in r²SCAN+rVV10 took 5011 s on 16 CPU cores (AMD EPYC).
In our DFT code, on that code's own k-mesh, r²SCAN without rVV10 gives a gap of 3.95 eV and the hybrid with 40.3% exact exchange 7.68 eV. That share is 1/ε∞, with ε∞ = 2.48 from r²SCAN's linear response for S5, since this one's own ε∞ wasn't calculated. Adding the shift gives 7.70 eV.
The density of states per eV and atom, smeared by 0.1 eV, against the energy in eV from the valence top. An orbital's share counts only what lies in the atoms' spheres. Energies with no states are left out. Columns: total, N s, N p, O p.
-8.0: 0.46 0.09 0.03 0.17
-7.8: 0.29 0.02 0.01 0.14
-7.6: 0.34 0.01 0.01 0.18
-7.4: 0.28 0.00 0.00 0.16
-7.2: 0.30 0.00 0.00 0.17
-7.0: 0.43 0.00 0.01 0.24
-6.8: 0.39 0.00 0.01 0.21
-6.6: 0.32 0.00 0.02 0.17
-6.4: 0.38 0.00 0.05 0.17
-6.2: 0.53 0.00 0.16 0.17
-6.0: 0.58 0.00 0.22 0.15
-5.8: 0.55 0.00 0.16 0.18
-5.6: 0.50 0.00 0.18 0.15
-5.4: 0.43 0.00 0.11 0.16
-5.2: 0.41 0.00 0.06 0.20
-5.0: 0.50 0.01 0.06 0.25
-4.8: 0.51 0.00 0.05 0.27
-4.6: 0.61 0.01 0.06 0.33
-4.4: 0.62 0.01 0.08 0.33
-4.2: 0.50 0.01 0.05 0.28
-4.0: 0.52 0.00 0.03 0.31
-3.8: 0.68 0.00 0.03 0.43
-3.6: 0.85 0.00 0.04 0.54
-3.4: 0.77 0.00 0.03 0.51
-3.2: 0.66 0.00 0.02 0.44
-3.0: 0.46 0.00 0.01 0.31
-2.8: 0.49 0.00 0.01 0.35
-2.6: 0.47 0.00 0.01 0.33
-2.4: 0.57 0.00 0.01 0.41
-2.2: 0.59 0.00 0.00 0.43
-2.0: 0.78 0.00 0.00 0.58
-1.8: 0.76 0.00 0.00 0.57
-1.6: 0.45 0.00 0.00 0.34
-1.4: 0.32 0.00 0.00 0.23
-1.2: 0.09 0.00 0.00 0.07
-0.2: 0.04 0.00 0.00 0.01
0.0: 0.18 0.00 0.01 0.06
0.2: 0.02 0.00 0.00 0.01
3.8: 0.03 0.00 0.02 0.00
4.0: 0.25 0.00 0.14 0.01
4.2: 0.21 0.00 0.12 0.01
4.4: 0.35 0.00 0.18 0.01
4.6: 0.27 0.00 0.15 0.01
4.8: 0.16 0.00 0.09 0.00
5.0: 0.12 0.00 0.06 0.00
5.2: 0.06 0.00 0.00 0.00
5.4: 0.07 0.00 0.00 0.01
5.6: 0.08 0.00 0.00 0.01
5.8: 0.12 0.00 0.01 0.01
6.0: 0.11 0.00 0.01 0.01
6.2: 0.08 0.00 0.00 0.01
6.4: 0.12 0.00 0.00 0.01
6.6: 0.18 0.00 0.01 0.02
6.8: 0.17 0.00 0.01 0.02
7.0: 0.19 0.00 0.01 0.02
7.2: 0.20 0.00 0.01 0.02
7.4: 0.22 0.00 0.01 0.03
7.6: 0.30 0.00 0.01 0.04
7.8: 0.36 0.00 0.01 0.04
8.0: 0.34 0.00 0.01 0.04
8.2: 0.36 0.00 0.01 0.05
8.4: 0.42 0.00 0.01 0.05
8.6: 0.42 0.00 0.01 0.05
8.8: 0.42 0.00 0.01 0.06
9.0: 0.47 0.00 0.01 0.06
9.2: 0.44 0.00 0.01 0.06
9.4: 0.43 0.00 0.01 0.06
9.6: 0.46 0.00 0.01 0.07
9.8: 0.44 0.00 0.01 0.07
10.0: 0.38 0.00 0.01 0.06
10.2: 0.42 0.00 0.01 0.07
10.4: 0.42 0.00 0.01 0.07
10.6: 0.42 0.00 0.00 0.07
10.8: 0.38 0.00 0.00 0.06
11.0: 0.39 0.00 0.01 0.06
11.2: 0.37 0.00 0.00 0.06

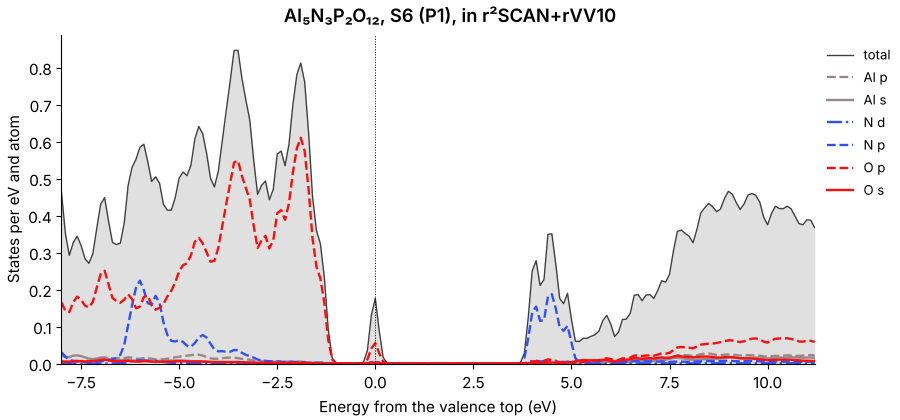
Density of states of S6, smeared by 0.1 eV. The gap on the k-mesh is 3.97 eV. The valence top has most weight on O p, and the conduction bottom on N p. No bands along a path were calculated for this cell of 44 atoms.

S7, an ordered state, has 44 atoms in the cell that was calculated.
Its relaxation, from the learned potential's structure, with the volume in Å³/atom, the pressure in GPa, the largest force in eV/Å and the energy in meV/atom above the last step's:
12.880 +0.71 0.250 +0.48
12.624 +2.08 0.268 +1.57
12.878 -0.18 0.080 +0.07
12.857 -0.07 0.084 +0.05
12.866 -0.03 0.038 0.00
Relaxed:
P1; a 7.418, b 8.774, c 9.648, α 80.4, β 71.7, γ 72.2
Al 0.185 0.115 0.289
Al 0.708 0.289 0.049
Al 0.908 0.508 0.354
Al 0.453 0.192 0.949
Al 0.005 0.672 0.598
Al 0.618 0.935 0.124
Al 0.812 0.957 0.826
Al 0.904 0.611 0.029
Al 0.259 0.457 0.177
Al 0.603 0.959 0.645
P 0.060 0.418 0.866
P 0.783 0.063 0.313
P 0.220 0.918 0.594
P 0.549 0.595 0.245
N 0.724 0.346 0.697
N 0.342 0.298 0.511
N 0.296 0.773 0.985
N 0.209 0.899 0.979
N 0.422 0.353 0.558
N 0.808 0.357 0.582
O 0.407 0.893 0.642
O 0.115 0.327 0.296
O 0.660 0.532 0.361
O 0.697 0.520 0.100
O 0.696 0.063 0.479
O 0.733 0.932 0.258
O 0.922 0.306 0.913
O 0.057 0.494 0.711
O 0.378 0.075 0.125
O 0.365 0.538 0.277
O 0.571 0.066 0.796
O 0.700 0.226 0.236
O 0.807 0.821 0.694
O 0.236 0.029 0.454
O 0.025 0.586 0.163
O 0.799 0.810 0.981
O 0.710 0.101 0.982
O 0.264 0.310 0.870
O 0.005 0.033 0.276
O 0.458 0.366 0.036
O 0.206 0.755 0.567
O 0.040 0.995 0.718
O 0.947 0.622 0.459
O 0.503 0.775 0.219
Al has 3 to 5 O at 1.68–1.96 Å; P has 3 or 4 O at 1.51–1.58 Å; N–N contacts of 1.10 Å.
By those neighbours, the Al polyhedra share corners and edges with one another and form sheets; no two P share an anion. All the bonds between cations and anions together form isolated groups and a three-dimensional network.

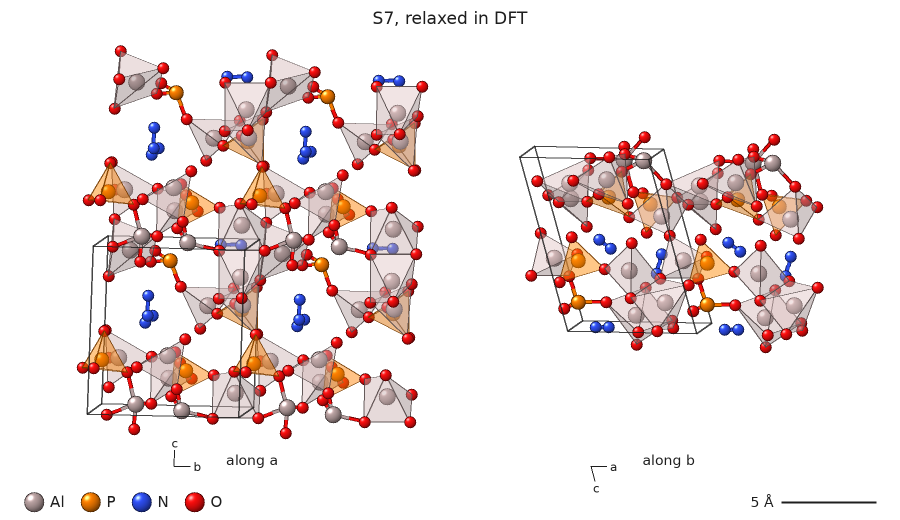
S7, relaxed in DFT, seen along a (left) and along b (right), with its conventional cell outlined. Polyhedra are drawn round Al and P where four to nine neighbours enclose it.

Volume 12.87 Å³/atom. Energy +12.4 meV/atom above DFT's lowest, where the learned potential had +11.5 above its own lowest of these.
On the final k-mesh, 4×3×3, the largest force is 0.042 eV/Å.
The gap is 4.24 eV, and direct to within 0.005 eV.
The valence top lies at k = (0.250, -0.333, 0.333) in the calculated cell's axes, and is 81% O p, 6% P p and 6% Al p. Its inverse masses along x, y and z are 0.05, 0.08 and 0.27 per electron mass.
The conduction bottom lies at k = (0.500, 0.333, 0.333) in the calculated cell's axes, and is 89% N p, 5% N d and 4% O p. Its inverse masses along x, y and z are 0.02, 0.01 and 0.05 per electron mass.
The relaxation and the bands in r²SCAN+rVV10 took 2674 s on 16 CPU cores (Intel(R) Xeon(R) Processor).
In our DFT code, on that code's own k-mesh, r²SCAN without rVV10 gives a gap of 4.21 eV and the hybrid with 40.3% exact exchange 8.16 eV. That share is 1/ε∞, with ε∞ = 2.48 from r²SCAN's linear response for S5, since this one's own ε∞ wasn't calculated. Adding the shift gives 8.19 eV.
The density of states per eV and atom, smeared by 0.1 eV, against the energy in eV from the valence top. An orbital's share counts only what lies in the atoms' spheres. Energies with no states are left out. Columns: total, N s, N p, O p.
-8.0: 0.10 0.05 0.02 0.01
-7.8: 0.23 0.07 0.02 0.06
-7.6: 0.34 0.02 0.01 0.17
-7.4: 0.41 0.06 0.03 0.16
-7.2: 0.35 0.02 0.01 0.17
-7.0: 0.35 0.01 0.01 0.18
-6.8: 0.38 0.01 0.01 0.21
-6.6: 0.38 0.00 0.01 0.21
-6.4: 0.30 0.00 0.01 0.17
-6.2: 0.32 0.00 0.01 0.17
-6.0: 0.43 0.00 0.11 0.16
-5.8: 0.57 0.00 0.19 0.17
-5.6: 0.64 0.00 0.20 0.19
-5.4: 0.53 0.00 0.17 0.17
-5.2: 0.41 0.00 0.11 0.15
-5.0: 0.45 0.00 0.13 0.16
-4.8: 0.38 0.00 0.07 0.16
-4.6: 0.44 0.01 0.07 0.20
-4.4: 0.43 0.00 0.05 0.21
-4.2: 0.46 0.00 0.04 0.25
-4.0: 0.51 0.00 0.05 0.28
-3.8: 0.50 0.00 0.04 0.28
-3.6: 0.44 0.00 0.03 0.26
-3.4: 0.61 0.00 0.03 0.38
-3.2: 0.78 0.00 0.03 0.49
-3.0: 0.88 0.00 0.04 0.57
-2.8: 0.85 0.00 0.04 0.56
-2.6: 0.59 0.00 0.02 0.39
-2.4: 0.50 0.00 0.01 0.35
-2.2: 0.47 0.00 0.01 0.33
-2.0: 0.52 0.00 0.00 0.37
-1.8: 0.67 0.00 0.00 0.49
-1.6: 0.73 0.00 0.00 0.54
-1.4: 0.79 0.00 0.00 0.59
-1.2: 0.58 0.00 0.00 0.44
-1.0: 0.17 0.00 0.00 0.13
-0.8: 0.12 0.00 0.00 0.08
-0.6: 0.30 0.00 0.00 0.20
-0.4: 0.04 0.00 0.00 0.02
-0.2: 0.05 0.00 0.00 0.03
0.0: 0.16 0.00 0.00 0.08
0.2: 0.01 0.00 0.00 0.01
4.0: 0.01 0.00 0.00 0.00
4.2: 0.20 0.00 0.11 0.00
4.4: 0.24 0.00 0.14 0.01
4.6: 0.23 0.00 0.13 0.00
4.8: 0.22 0.00 0.12 0.00
5.0: 0.02 0.00 0.01 0.00
5.2: 0.07 0.00 0.04 0.00
5.4: 0.31 0.00 0.17 0.01
5.6: 0.14 0.00 0.05 0.01
5.8: 0.13 0.00 0.01 0.01
6.0: 0.18 0.00 0.01 0.02
6.2: 0.07 0.00 0.00 0.01
6.4: 0.05 0.00 0.00 0.01
6.6: 0.14 0.00 0.00 0.02
6.8: 0.09 0.00 0.00 0.01
7.0: 0.09 0.00 0.00 0.01
7.2: 0.11 0.00 0.00 0.01
7.4: 0.15 0.00 0.00 0.02
7.6: 0.14 0.00 0.00 0.02
7.8: 0.24 0.00 0.00 0.03
8.0: 0.24 0.00 0.00 0.03
8.2: 0.28 0.00 0.00 0.04
8.4: 0.31 0.00 0.01 0.04
8.6: 0.30 0.00 0.00 0.04
8.8: 0.39 0.00 0.01 0.05
9.0: 0.44 0.00 0.01 0.05
9.2: 0.44 0.00 0.01 0.05
9.4: 0.50 0.00 0.01 0.06
9.6: 0.47 0.00 0.01 0.06
9.8: 0.42 0.00 0.01 0.06
10.0: 0.44 0.00 0.01 0.06
10.2: 0.43 0.00 0.01 0.06
10.4: 0.49 0.00 0.01 0.07
10.6: 0.44 0.00 0.01 0.06
10.8: 0.43 0.00 0.01 0.06
11.0: 0.39 0.00 0.01 0.06
11.2: 0.42 0.00 0.01 0.06
11.4: 0.41 0.00 0.01 0.07
11.6: 0.40 0.00 0.01 0.06

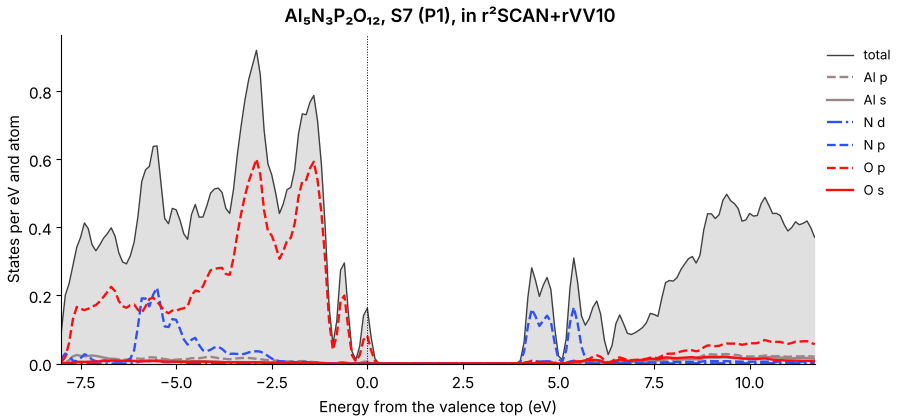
Density of states of S7, smeared by 0.1 eV. The gap on the k-mesh is 4.24 eV. The valence top has most weight on O p, and the conduction bottom on N p. No bands along a path were calculated for this cell of 44 atoms.

S8, an ordered state, has 44 atoms in the cell that was calculated.
Its relaxation, from the learned potential's structure, with the volume in Å³/atom, the pressure in GPa, the largest force in eV/Å and the energy in meV/atom above the last step's:
12.874 +0.73 0.255 +0.54
12.618 +2.01 0.275 +1.48
12.861 -0.22 0.112 +0.08
12.843 -0.03 0.065 +0.04
12.849 -0.02 0.027 0.00
Relaxed:
P1; a 7.407, b 8.760, c 9.642, α 81.0, β 71.9, γ 72.4
Al 0.181 0.115 0.294
Al 0.707 0.294 0.058
Al 0.906 0.510 0.364
Al 0.453 0.195 0.956
Al 0.008 0.673 0.607
Al 0.614 0.938 0.131
Al 0.814 0.960 0.835
Al 0.906 0.615 0.038
Al 0.257 0.456 0.188
Al 0.610 0.966 0.648
P 0.059 0.421 0.874
P 0.783 0.067 0.318
P 0.220 0.922 0.601
P 0.547 0.599 0.254
N 0.804 0.363 0.590
N 0.343 0.295 0.517
N 0.271 0.733 0.929
N 0.377 0.784 0.952
N 0.419 0.354 0.565
N 0.719 0.355 0.705
O 0.413 0.905 0.638
O 0.111 0.327 0.304
O 0.657 0.538 0.371
O 0.697 0.524 0.109
O 0.710 0.070 0.484
O 0.719 0.939 0.271
O 0.919 0.309 0.919
O 0.057 0.496 0.720
O 0.375 0.077 0.130
O 0.364 0.541 0.285
O 0.576 0.072 0.800
O 0.698 0.232 0.244
O 0.810 0.825 0.701
O 0.220 0.032 0.461
O 0.024 0.588 0.174
O 0.799 0.813 0.989
O 0.709 0.104 0.992
O 0.262 0.310 0.879
O 0.007 0.034 0.269
O 0.456 0.369 0.045
O 0.211 0.756 0.577
O 0.045 0.995 0.730
O 0.950 0.623 0.468
O 0.499 0.779 0.228
Al has 3 to 5 O at 1.68–1.96 Å; P has 3 or 4 O at 1.51–1.58 Å; N–N contacts of 1.10 Å.
By those neighbours, the Al polyhedra share corners and edges with one another and form sheets; no two P share an anion. All the bonds between cations and anions together form isolated groups and a three-dimensional network.

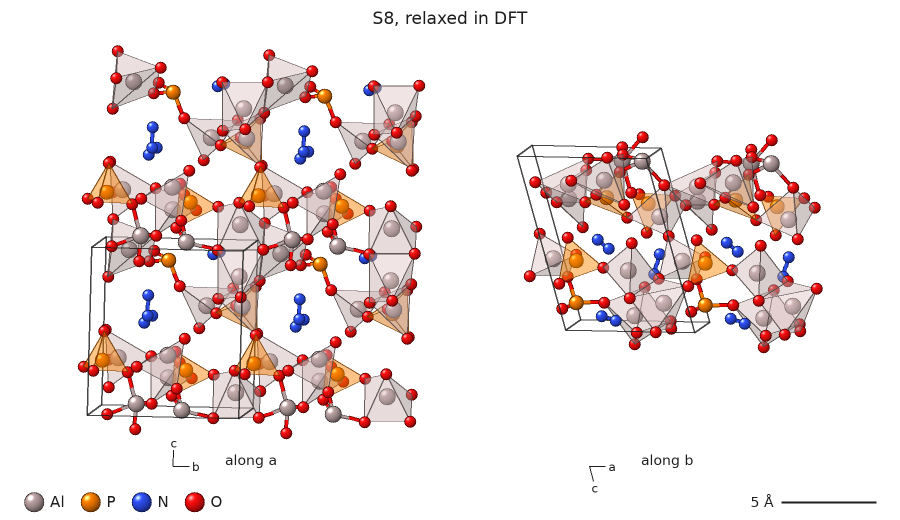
S8, relaxed in DFT, seen along a (left) and along b (right), with its conventional cell outlined. Polyhedra are drawn round Al and P where four to nine neighbours enclose it.

Volume 12.85 Å³/atom. Energy +12.8 meV/atom above DFT's lowest, where the learned potential had +11.9 above its own lowest of these.
On the final k-mesh, 4×3×3, the largest force is 0.031 eV/Å.
The gap is 4.21 eV, and direct to within 0.005 eV.
The valence top lies at k = (0.250, 0.333, 0.333) in the calculated cell's axes, and is 81% O p, 6% P p, 6% Al p and 3% Al s. Its inverse masses along x, y and z are 0.04, 0.09 and 0.30 per electron mass.
The conduction bottom lies at k = (0.500, 0.000, 0.333) in the calculated cell's axes, and is 90% N p, 5% N d and 3% O p. Its inverse masses along x, y and z are 0.07, 0.01 and 0.04 per electron mass.
The relaxation and the bands in r²SCAN+rVV10 took 3870 s on 16 CPU cores (Intel(R) Xeon(R) Processor).
In our DFT code, on that code's own k-mesh, r²SCAN without rVV10 gives a gap of 4.18 eV and the hybrid with 40.3% exact exchange 8.15 eV. That share is 1/ε∞, with ε∞ = 2.48 from r²SCAN's linear response for S5, since this one's own ε∞ wasn't calculated. Adding the shift gives 8.18 eV.
The density of states per eV and atom, smeared by 0.1 eV, against the energy in eV from the valence top. An orbital's share counts only what lies in the atoms' spheres. Energies with no states are left out. Columns: total, N s, N p, O p.
-8.0: 0.01 0.00 0.00 0.00
-7.8: 0.15 0.00 0.00 0.07
-7.6: 0.37 0.03 0.01 0.17
-7.4: 0.39 0.06 0.03 0.15
-7.2: 0.32 0.01 0.01 0.16
-7.0: 0.36 0.01 0.01 0.19
-6.8: 0.38 0.01 0.01 0.21
-6.6: 0.36 0.00 0.01 0.20
-6.4: 0.31 0.00 0.01 0.17
-6.2: 0.40 0.00 0.05 0.19
-6.0: 0.50 0.00 0.19 0.14
-5.8: 0.73 0.00 0.30 0.18
-5.6: 0.51 0.00 0.11 0.19
-5.4: 0.40 0.01 0.08 0.16
-5.2: 0.48 0.01 0.14 0.16
-5.0: 0.46 0.01 0.13 0.16
-4.8: 0.37 0.01 0.08 0.15
-4.6: 0.39 0.00 0.04 0.19
-4.4: 0.40 0.00 0.03 0.22
-4.2: 0.49 0.00 0.03 0.27
-4.0: 0.51 0.00 0.04 0.28
-3.8: 0.48 0.00 0.03 0.27
-3.6: 0.46 0.00 0.03 0.28
-3.4: 0.62 0.00 0.02 0.39
-3.2: 0.80 0.00 0.03 0.51
-3.0: 0.86 0.00 0.03 0.56
-2.8: 0.82 0.00 0.03 0.54
-2.6: 0.57 0.00 0.02 0.38
-2.4: 0.48 0.00 0.01 0.33
-2.2: 0.48 0.00 0.01 0.34
-2.0: 0.54 0.00 0.00 0.38
-1.8: 0.69 0.00 0.00 0.50
-1.6: 0.73 0.00 0.00 0.54
-1.4: 0.77 0.00 0.00 0.58
-1.2: 0.56 0.00 0.00 0.42
-1.0: 0.14 0.00 0.00 0.10
-0.8: 0.15 0.00 0.00 0.10
-0.6: 0.28 0.00 0.00 0.19
-0.4: 0.03 0.00 0.00 0.02
-0.2: 0.05 0.00 0.00 0.03
0.0: 0.16 0.00 0.00 0.08
0.2: 0.01 0.00 0.00 0.01
4.0: 0.02 0.00 0.01 0.00
4.2: 0.30 0.00 0.17 0.01
4.4: 0.49 0.00 0.28 0.01
4.6: 0.10 0.00 0.06 0.00
5.0: 0.01 0.00 0.00 0.00
5.2: 0.21 0.00 0.11 0.00
5.4: 0.23 0.00 0.12 0.01
5.6: 0.07 0.00 0.02 0.00
5.8: 0.09 0.00 0.01 0.01
6.0: 0.08 0.00 0.00 0.01
6.2: 0.12 0.00 0.00 0.02
6.4: 0.10 0.00 0.00 0.01
6.6: 0.16 0.00 0.00 0.02
6.8: 0.13 0.00 0.00 0.02
7.0: 0.11 0.00 0.00 0.01
7.2: 0.11 0.00 0.00 0.01
7.4: 0.15 0.00 0.00 0.02
7.6: 0.19 0.00 0.00 0.02
7.8: 0.21 0.00 0.00 0.02
8.0: 0.22 0.00 0.00 0.03
8.2: 0.27 0.00 0.00 0.03
8.4: 0.34 0.00 0.01 0.04
8.6: 0.35 0.00 0.01 0.04
8.8: 0.38 0.00 0.01 0.04
9.0: 0.46 0.00 0.01 0.05
9.2: 0.44 0.00 0.01 0.05
9.4: 0.47 0.00 0.01 0.06
9.6: 0.45 0.00 0.01 0.06
9.8: 0.41 0.00 0.01 0.05
10.0: 0.41 0.00 0.01 0.05
10.2: 0.46 0.00 0.01 0.06
10.4: 0.47 0.00 0.01 0.07
10.6: 0.45 0.00 0.01 0.06
10.8: 0.47 0.00 0.01 0.07
11.0: 0.39 0.00 0.01 0.06
11.2: 0.39 0.00 0.01 0.06
11.4: 0.41 0.00 0.01 0.07
11.6: 0.41 0.00 0.01 0.06

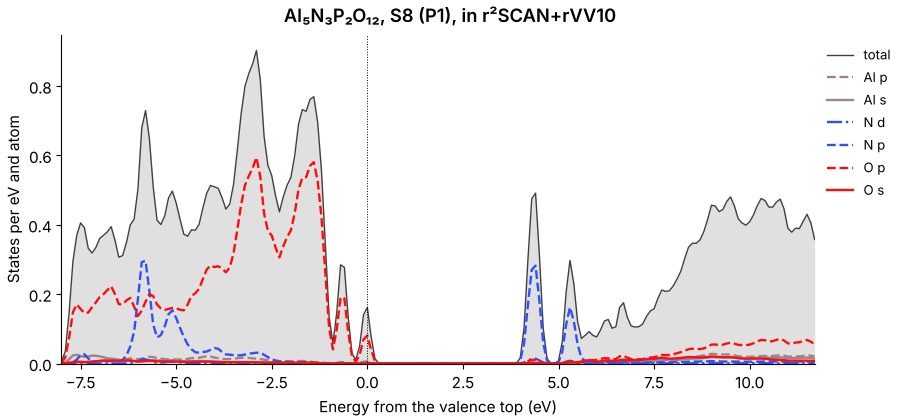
Density of states of S8, smeared by 0.1 eV. The gap on the k-mesh is 4.21 eV. The valence top has most weight on O p, and the conduction bottom on N p. No bands along a path were calculated for this cell of 44 atoms.

S9, an ordered state, has 44 atoms in the cell that was calculated.
Its relaxation, from the learned potential's structure, with the volume in Å³/atom, the pressure in GPa, the largest force in eV/Å and the energy in meV/atom above the last step's:
12.871 +0.71 0.250 +0.42
12.615 +2.17 0.257 +1.52
12.866 -0.18 0.072 +0.04
12.854 -0.05 0.045 +0.06
12.859 0.00 0.024 0.00
Relaxed:
P1; a 7.399, b 8.764, c 9.657, α 80.6, β 72.0, γ 72.3
Al 0.190 0.115 0.290
Al 0.712 0.286 0.046
Al 0.914 0.514 0.347
Al 0.453 0.187 0.950
Al 0.011 0.670 0.597
Al 0.625 0.931 0.123
Al 0.817 0.957 0.825
Al 0.908 0.608 0.025
Al 0.264 0.455 0.176
Al 0.610 0.959 0.643
P 0.059 0.415 0.862
P 0.792 0.058 0.310
P 0.224 0.920 0.594
P 0.555 0.590 0.246
N 0.469 0.566 0.761
N 0.360 0.304 0.507
N 0.292 0.785 0.001
N 0.198 0.906 0.982
N 0.450 0.337 0.563
N 0.625 0.512 0.708
O 0.411 0.895 0.642
O 0.116 0.328 0.296
O 0.667 0.526 0.363
O 0.702 0.516 0.101
O 0.705 0.058 0.475
O 0.745 0.926 0.255
O 0.907 0.315 0.897
O 0.079 0.493 0.707
O 0.383 0.071 0.127
O 0.370 0.535 0.276
O 0.577 0.068 0.793
O 0.709 0.221 0.232
O 0.812 0.819 0.693
O 0.241 0.034 0.455
O 0.031 0.586 0.159
O 0.801 0.807 0.978
O 0.714 0.097 0.982
O 0.252 0.295 0.881
O 0.014 0.030 0.274
O 0.460 0.362 0.035
O 0.210 0.759 0.561
O 0.044 0.994 0.718
O 0.952 0.618 0.460
O 0.512 0.770 0.220
Al has 3 to 5 O at 1.66–1.95 Å; P has 3 or 4 O at 1.51–1.58 Å; N–N contacts of 1.10 Å.
By those neighbours, the Al polyhedra share corners and edges with one another and form sheets; no two P share an anion. All the bonds between cations and anions together form isolated groups and a three-dimensional network.

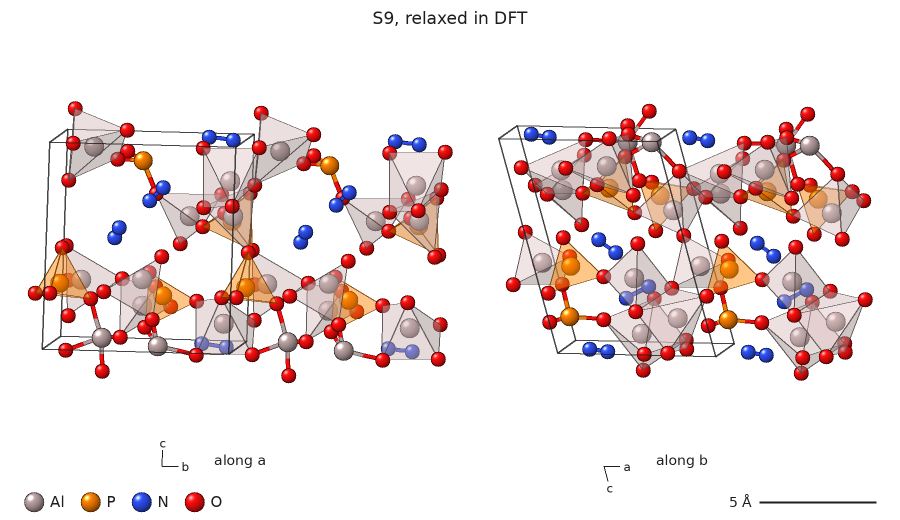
S9, relaxed in DFT, seen along a (left) and along b (right), with its conventional cell outlined. Polyhedra are drawn round Al and P where four to nine neighbours enclose it.

Volume 12.86 Å³/atom. Energy +14.3 meV/atom above DFT's lowest, where the learned potential had +12.3 above its own lowest of these.
On the final k-mesh, 4×3×3, the largest force is 0.025 eV/Å.
The gap is 4.60 eV, and the smallest direct one 4.62 eV.
The valence top lies at k = (0.250, -0.333, 0.333) in the calculated cell's axes, and is 81% O p, 6% Al p, 6% P p and 3% Al s. Its inverse masses along x, y and z are 0.06, 0.12 and 0.25 per electron mass.
The conduction bottom lies at k = (0.000, 0.000, 0.333) in the calculated cell's axes, and is 89% N p, 4% N d and 4% O p. Its inverse masses along x, y and z are 0.09, 0.08 and -0.01 per electron mass.
The relaxation and the bands in r²SCAN+rVV10 took 2531 s on 16 CPU cores (AMD EPYC).
In our DFT code, on that code's own k-mesh, r²SCAN without rVV10 gives a gap of 4.57 eV and the hybrid with 40.3% exact exchange 8.44 eV. That share is 1/ε∞, with ε∞ = 2.48 from r²SCAN's linear response for S5, since this one's own ε∞ wasn't calculated. Adding the shift gives 8.46 eV.
The density of states per eV and atom, smeared by 0.1 eV, against the energy in eV from the valence top. An orbital's share counts only what lies in the atoms' spheres. Energies with no states are left out. Columns: total, N s, N p, O p.
-8.0: 0.15 0.07 0.02 0.01
-7.8: 0.26 0.04 0.01 0.10
-7.6: 0.37 0.04 0.01 0.16
-7.4: 0.49 0.12 0.04 0.15
-7.2: 0.40 0.05 0.02 0.17
-7.0: 0.37 0.02 0.01 0.19
-6.8: 0.39 0.01 0.01 0.21
-6.6: 0.37 0.00 0.00 0.21
-6.4: 0.30 0.00 0.00 0.17
-6.2: 0.32 0.00 0.01 0.18
-6.0: 0.26 0.00 0.01 0.14
-5.8: 0.37 0.00 0.03 0.18
-5.6: 0.56 0.00 0.16 0.18
-5.4: 0.53 0.00 0.16 0.17
-5.2: 0.61 0.00 0.22 0.17
-5.0: 0.53 0.00 0.18 0.16
-4.8: 0.39 0.00 0.08 0.16
-4.6: 0.49 0.01 0.08 0.22
-4.4: 0.45 0.00 0.05 0.23
-4.2: 0.51 0.01 0.07 0.25
-4.0: 0.54 0.01 0.07 0.27
-3.8: 0.58 0.01 0.07 0.30
-3.6: 0.49 0.00 0.04 0.28
-3.4: 0.55 0.00 0.03 0.34
-3.2: 0.77 0.00 0.04 0.48
-3.0: 0.95 0.01 0.05 0.60
-2.8: 0.82 0.01 0.05 0.53
-2.6: 0.53 0.00 0.02 0.35
-2.4: 0.52 0.00 0.01 0.36
-2.2: 0.50 0.00 0.01 0.35
-2.0: 0.55 0.00 0.01 0.39
-1.8: 0.69 0.00 0.01 0.50
-1.6: 0.68 0.00 0.00 0.51
-1.4: 0.71 0.00 0.00 0.54
-1.2: 0.56 0.00 0.00 0.42
-1.0: 0.17 0.00 0.00 0.13
-0.8: 0.18 0.00 0.00 0.12
-0.6: 0.26 0.00 0.00 0.18
-0.4: 0.01 0.00 0.00 0.01
-0.2: 0.05 0.00 0.00 0.02
0.0: 0.17 0.00 0.00 0.08
0.2: 0.01 0.00 0.00 0.01
4.4: 0.02 0.00 0.01 0.00
4.6: 0.27 0.00 0.15 0.01
4.8: 0.17 0.00 0.09 0.00
5.0: 0.12 0.00 0.06 0.00
5.2: 0.33 0.00 0.17 0.01
5.4: 0.27 0.00 0.13 0.01
5.6: 0.30 0.00 0.14 0.01
5.8: 0.12 0.00 0.02 0.01
6.0: 0.18 0.00 0.01 0.02
6.2: 0.06 0.00 0.00 0.01
6.4: 0.11 0.00 0.00 0.01
6.6: 0.14 0.00 0.01 0.02
6.8: 0.12 0.00 0.00 0.01
7.0: 0.10 0.00 0.00 0.01
7.2: 0.14 0.00 0.00 0.02
7.4: 0.17 0.00 0.00 0.02
7.6: 0.19 0.00 0.00 0.02
7.8: 0.21 0.00 0.00 0.03
8.0: 0.27 0.00 0.00 0.03
8.2: 0.27 0.00 0.01 0.03
8.4: 0.29 0.00 0.01 0.04
8.6: 0.33 0.00 0.01 0.04
8.8: 0.31 0.00 0.00 0.04
9.0: 0.37 0.00 0.01 0.05
9.2: 0.47 0.00 0.01 0.06
9.4: 0.49 0.00 0.01 0.06
9.6: 0.48 0.00 0.01 0.06
9.8: 0.43 0.00 0.00 0.06
10.0: 0.42 0.00 0.00 0.06
10.2: 0.40 0.00 0.00 0.06
10.4: 0.46 0.00 0.00 0.07
10.6: 0.40 0.00 0.00 0.06
10.8: 0.42 0.00 0.00 0.06
11.0: 0.44 0.00 0.00 0.07
11.2: 0.40 0.00 0.00 0.06
11.4: 0.43 0.00 0.00 0.07
11.6: 0.35 0.00 0.00 0.05
11.8: 0.32 0.00 0.00 0.05

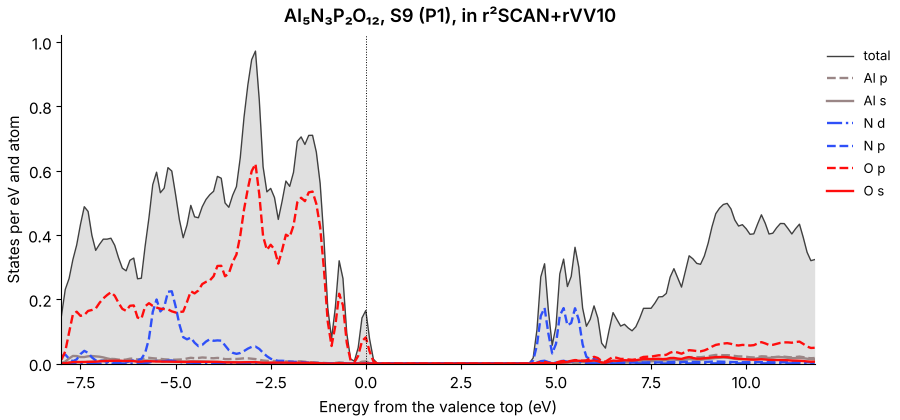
Density of states of S9, smeared by 0.1 eV. The gap on the k-mesh is 4.60 eV. The valence top has most weight on O p, and the conduction bottom on N p. No bands along a path were calculated for this cell of 44 atoms.
